# The electronic structure of Li4MgN2O8, state by state

The nominal charges in Li4MgN2O8 are Li +1, Mg +2, N +5 and O -2. A search with a learned interatomic potential found its low states, of which a few were chosen to stand for the rest. The states were relaxed in DFT (VASP 6.6.1, r²SCAN+rVV10, PAW, a cutoff of 600 eV, no spin-orbit coupling and no U), keeping their symmetry. They were picked by the potential's energies, as the lowest states of the close polymorphs and of some unlike ones, with samples of the orderings, so some low states are left out. The relaxations used a coarser k-mesh than the final energies and bands. A structure is given by its space group, its conventional cell in Å and degrees, and one atom of each site, with its Wyckoff position and fractional coordinates. Wave vectors and meshes refer to the primitive cell that was calculated, which isn't always the one printed. An atom's neighbours are those within 1.2 times the distance of its nearest, with each distance scaled by the two atoms' covalent radii, and any within the sum of those radii.

F1-1, one ordering of polymorph F1, has 60 atoms in the cell that was calculated.
Its relaxation, from the learned potential's structure, with the volume in Å³/atom, the pressure in GPa, the largest force in eV/Å and the energy in meV/atom above the last step's:
9.511 +0.56 0.396 +0.64
9.322 +1.65 0.398 +0.98
9.436 -0.07 0.067 +0.13
9.450 -0.53 0.140 +0.25
9.458 -0.22 0.049 +0.04
9.462 -0.25 0.108 +0.32
9.454 -0.18 0.031 0.00
Relaxed:
P-1; a 6.153, b 8.280, c 11.294, α 84.5, β 82.1, γ 89.9
Li 2i 0.164 0.652 0.816
Li 2i 0.322 0.851 0.184
Li 2i 0.882 0.881 0.962
Li 2i 0.599 0.749 0.501
Li 2i 0.176 0.149 0.825
Li 2i 0.101 0.750 0.500
Li 2i 0.388 0.382 0.961
Li 2i 0.662 0.648 0.826
Mg 2i 0.383 0.881 0.958
Mg 2i 0.111 0.620 0.043
N 2i 0.377 0.549 0.335
N 2i 0.794 0.949 0.664
N 2i 0.295 0.953 0.664
N 2i 0.123 0.450 0.664
O 2i 0.371 0.628 0.424
O 2i 0.601 0.877 0.074
O 2i 0.331 0.870 0.577
O 2i 0.388 0.647 0.927
O 2i 0.194 0.892 0.763
O 2i 0.643 0.903 0.344
O 2i 0.068 0.595 0.656
O 2i 0.322 0.613 0.238
O 2i 0.168 0.133 0.423
O 2i 0.105 0.854 0.073
O 2i 0.693 0.888 0.762
O 2i 0.146 0.906 0.345
O 2i 0.108 0.377 0.073
O 2i 0.435 0.405 0.341
O 2i 0.871 0.631 0.424
O 2i 0.174 0.388 0.763
Li has 4 to 6 O at 1.90–2.32 Å (uncounted ones from 2.30); Mg has 4 O at 2.00 Å; N has 3 O at 1.24–1.26 Å.
By those neighbours, the Li polyhedra share corners and edges with one another and form a three-dimensional network; the Mg polyhedra share edges with one another and form chains; no two N share an anion. All the bonds between cations and anions together form a three-dimensional network.

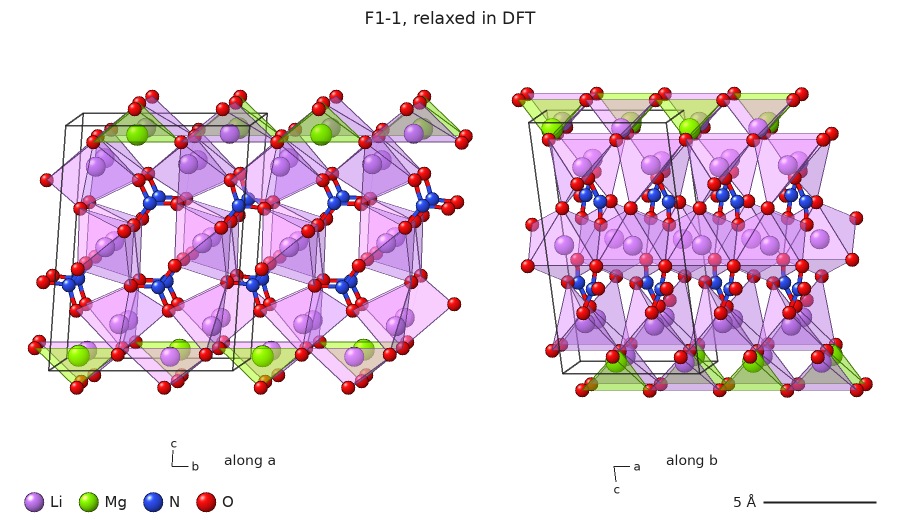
F1-1, relaxed in DFT, seen along a (left) and along b (right), with its conventional cell outlined. Polyhedra are drawn round Li and Mg.

Volume 9.45 Å³/atom. Energy 0.0 meV/atom above DFT's lowest, where the learned potential had 0.0 above its own lowest of these.
On the final k-mesh, 4×3×2, the largest force is 0.035 eV/Å.
The gap is 1.93 eV, and direct.
The valence top lies at k = (0.000, 0.000, 0.000) in the calculated cell's axes, and is 97% O p. Its inverse masses along x, y and z are 0.87, 0.16 and 0.00 per electron mass.
The conduction bottom lies at k = (0.000, 0.000, 0.000) in the calculated cell's axes, and is 48% N p, 47% O p and 4% O d. Its inverse masses along x, y and z are 0.21, 0.16 and 0.00 per electron mass.
The relaxation and the bands in r²SCAN+rVV10 took 3954 s on 16 CPU cores (AMD EPYC).
In our DFT code, on that code's own k-mesh, r²SCAN without rVV10 gives a gap of 1.94 eV and the hybrid with 35.5% exact exchange 5.12 eV. That share is 1/ε∞, with ε∞ = 2.82 from r²SCAN's linear response for this state. Adding the shift gives 5.11 eV.
The bands nearest the valence top, in eV from it:
Γ: -0.56 -0.54 -0.33 -0.30 -0.29 -0.22 -0.21 0.00 1.93 2.06 2.14 2.16 2.25 2.40 2.42 2.48
X: -0.49 -0.48 -0.42 -0.42 -0.30 -0.30 -0.09 -0.07 1.99 2.02 2.19 2.23 2.27 2.27 2.46 2.46
Y: -0.52 -0.50 -0.45 -0.44 -0.35 -0.34 -0.32 -0.30 2.09 2.11 2.13 2.13 2.27 2.28 2.35 2.36
Z: -0.57 -0.54 -0.33 -0.30 -0.29 -0.21 -0.21 0.00 1.93 2.06 2.14 2.17 2.25 2.40 2.40 2.48
R_2: -0.58 -0.46 -0.43 -0.43 -0.39 -0.38 -0.30 -0.30 2.13 2.13 2.14 2.15 2.30 2.31 2.32 2.32
T_2: -0.52 -0.50 -0.45 -0.44 -0.35 -0.34 -0.32 -0.29 2.09 2.09 2.10 2.12 2.30 2.30 2.35 2.36
U_2: -0.50 -0.48 -0.42 -0.42 -0.29 -0.29 -0.09 -0.07 1.99 2.01 2.20 2.22 2.27 2.28 2.46 2.46
V_2: -0.58 -0.46 -0.42 -0.42 -0.39 -0.38 -0.30 -0.30 2.12 2.12 2.14 2.14 2.32 2.32 2.32 2.33
0.2 of the way from Γ to X: -0.56 -0.54 -0.34 -0.33 -0.27 -0.23 -0.20 0.00 1.94 2.06 2.14 2.16 2.25 2.39 2.42 2.48
0.4 of the way from Γ to X: -0.55 -0.52 -0.37 -0.33 -0.26 -0.26 -0.17 -0.01 1.95 2.05 2.15 2.18 2.25 2.37 2.43 2.48
0.6 of the way from Γ to X: -0.53 -0.50 -0.41 -0.32 -0.30 -0.27 -0.14 -0.03 1.96 2.04 2.17 2.20 2.24 2.34 2.44 2.48
0.8 of the way from Γ to X: -0.51 -0.47 -0.45 -0.36 -0.31 -0.28 -0.11 -0.05 1.98 2.03 2.19 2.23 2.24 2.31 2.45 2.47
0.2 of the way from Y to Γ: -0.51 -0.50 -0.47 -0.42 -0.37 -0.32 -0.29 -0.27 2.06 2.09 2.12 2.19 2.23 2.32 2.33 2.38
0.4 of the way from Y to Γ: -0.56 -0.51 -0.50 -0.47 -0.33 -0.26 -0.25 -0.23 2.01 2.08 2.13 2.20 2.25 2.29 2.38 2.41
0.6 of the way from Y to Γ: -0.55 -0.49 -0.47 -0.44 -0.33 -0.24 -0.20 -0.12 1.97 2.07 2.14 2.17 2.27 2.32 2.42 2.43
0.8 of the way from Y to Γ: -0.58 -0.50 -0.37 -0.33 -0.32 -0.23 -0.19 -0.03 1.94 2.06 2.14 2.16 2.25 2.37 2.43 2.47
0.2 of the way from Γ to Z: -0.56 -0.54 -0.33 -0.30 -0.29 -0.22 -0.21 0.00 1.93 2.06 2.14 2.16 2.25 2.40 2.42 2.48
0.4 of the way from Γ to Z: -0.56 -0.54 -0.33 -0.30 -0.29 -0.22 -0.21 0.00 1.93 2.06 2.14 2.16 2.25 2.40 2.41 2.48
0.6 of the way from Γ to Z: -0.56 -0.54 -0.33 -0.30 -0.29 -0.21 -0.21 0.00 1.93 2.06 2.14 2.17 2.25 2.40 2.41 2.48
0.8 of the way from Γ to Z: -0.56 -0.54 -0.33 -0.30 -0.29 -0.21 -0.21 0.00 1.93 2.06 2.14 2.17 2.25 2.40 2.40 2.48
0.2 of the way from R_2 to Γ: -0.52 -0.48 -0.48 -0.41 -0.40 -0.36 -0.29 -0.28 2.08 2.11 2.17 2.19 2.27 2.30 2.34 2.36
0.4 of the way from R_2 to Γ: -0.54 -0.51 -0.47 -0.42 -0.36 -0.28 -0.26 -0.24 2.02 2.09 2.17 2.23 2.24 2.28 2.38 2.40
0.6 of the way from R_2 to Γ: -0.58 -0.57 -0.46 -0.36 -0.34 -0.25 -0.21 -0.14 1.97 2.07 2.16 2.19 2.26 2.31 2.41 2.43
0.8 of the way from R_2 to Γ: -0.59 -0.50 -0.41 -0.33 -0.28 -0.24 -0.20 -0.04 1.94 2.06 2.15 2.16 2.25 2.37 2.43 2.47
0.2 of the way from Γ to T_2: -0.58 -0.50 -0.37 -0.33 -0.32 -0.23 -0.19 -0.03 1.94 2.06 2.14 2.16 2.25 2.37 2.43 2.47
0.4 of the way from Γ to T_2: -0.55 -0.49 -0.47 -0.44 -0.33 -0.24 -0.20 -0.12 1.96 2.07 2.14 2.18 2.27 2.31 2.42 2.43
0.6 of the way from Γ to T_2: -0.56 -0.51 -0.49 -0.47 -0.33 -0.26 -0.25 -0.22 1.99 2.08 2.13 2.22 2.24 2.29 2.38 2.41
0.8 of the way from Γ to T_2: -0.51 -0.50 -0.47 -0.41 -0.37 -0.32 -0.29 -0.27 2.03 2.10 2.12 2.17 2.26 2.32 2.34 2.38
0.2 of the way from U_2 to Γ: -0.52 -0.47 -0.45 -0.36 -0.31 -0.28 -0.11 -0.05 1.98 2.02 2.19 2.22 2.25 2.31 2.44 2.47
0.4 of the way from U_2 to Γ: -0.54 -0.50 -0.41 -0.32 -0.30 -0.26 -0.14 -0.03 1.96 2.04 2.17 2.20 2.24 2.34 2.43 2.48
0.6 of the way from U_2 to Γ: -0.55 -0.53 -0.37 -0.33 -0.26 -0.26 -0.17 -0.01 1.95 2.05 2.16 2.18 2.25 2.37 2.43 2.48
0.8 of the way from U_2 to Γ: -0.56 -0.54 -0.34 -0.33 -0.26 -0.23 -0.20 0.00 1.94 2.06 2.14 2.16 2.25 2.39 2.42 2.48
0.2 of the way from Γ to V_2: -0.57 -0.49 -0.37 -0.33 -0.32 -0.24 -0.18 -0.04 1.95 2.06 2.15 2.16 2.25 2.37 2.43 2.47
0.4 of the way from Γ to V_2: -0.53 -0.51 -0.44 -0.39 -0.32 -0.26 -0.21 -0.14 1.98 2.06 2.16 2.19 2.27 2.31 2.42 2.43
0.6 of the way from Γ to V_2: -0.50 -0.47 -0.46 -0.38 -0.32 -0.30 -0.29 -0.27 2.03 2.07 2.16 2.23 2.24 2.29 2.38 2.40
0.8 of the way from Γ to V_2: -0.48 -0.46 -0.46 -0.45 -0.35 -0.34 -0.32 -0.29 2.08 2.09 2.16 2.18 2.27 2.31 2.34 2.36
The density of states per eV and atom, smeared by 0.1 eV, against the energy in eV from the valence top. An orbital's share counts only what lies in the atoms' spheres. Energies with no states are left out. Columns: total, N p, O p.
-5.0: 0.06 0.00 0.04
-4.8: 0.49 0.00 0.33
-4.6: 0.61 0.00 0.42
-4.4: 0.37 0.00 0.26
-4.2: 0.55 0.01 0.40
-4.0: 0.54 0.00 0.39
-3.8: 0.57 0.00 0.43
-3.6: 0.76 0.00 0.57
-3.4: 0.80 0.00 0.61
-3.2: 0.44 0.00 0.34
-3.0: 0.13 0.00 0.10
-2.8: 0.02 0.00 0.01
-2.6: 0.26 0.00 0.16
-2.4: 0.60 0.00 0.41
-2.2: 0.61 0.00 0.44
-2.0: 0.58 0.00 0.42
-1.8: 0.30 0.00 0.21
-1.6: 0.25 0.00 0.15
-1.4: 0.25 0.00 0.15
-1.2: 0.24 0.00 0.15
-1.0: 0.23 0.00 0.15
-0.8: 0.26 0.00 0.17
-0.6: 0.63 0.00 0.43
-0.4: 0.65 0.00 0.45
-0.2: 0.39 0.00 0.28
0.0: 0.06 0.00 0.04
1.8: 0.02 0.01 0.01
2.0: 0.29 0.10 0.11
2.2: 0.57 0.20 0.23
2.4: 0.40 0.13 0.18
2.6: 0.05 0.02 0.02
5.6: 0.02 0.00 0.00
5.8: 0.03 0.00 0.00
6.0: 0.05 0.00 0.01
6.2: 0.04 0.00 0.01
6.4: 0.06 0.00 0.01
6.6: 0.11 0.00 0.02
6.8: 0.13 0.00 0.02
7.0: 0.12 0.00 0.02
7.2: 0.21 0.00 0.04
7.4: 0.28 0.00 0.06
7.6: 0.20 0.00 0.04
7.8: 0.13 0.00 0.02
8.0: 0.15 0.00 0.03
8.2: 0.21 0.01 0.03
8.4: 0.21 0.01 0.03
8.6: 0.20 0.01 0.04
8.8: 0.22 0.01 0.04
9.0: 0.23 0.01 0.04
9.2: 0.35 0.01 0.07
9.4: 0.30 0.01 0.06
9.6: 0.30 0.01 0.05
9.8: 0.25 0.01 0.04
10.0: 0.29 0.02 0.04
10.2: 0.29 0.02 0.04
10.4: 0.27 0.02 0.04
10.6: 0.28 0.02 0.04
10.8: 0.28 0.02 0.04
11.0: 0.38 0.03 0.06
11.2: 0.38 0.03 0.06
11.4: 0.38 0.03 0.06
11.6: 0.34 0.02 0.05
11.8: 0.32 0.02 0.05
12.0: 0.31 0.03 0.05
12.2: 0.39 0.03 0.07
12.4: 0.42 0.04 0.07
12.6: 0.40 0.03 0.08
12.8: 0.39 0.04 0.07
13.0: 0.40 0.04 0.07
13.2: 0.41 0.05 0.08
13.4: 0.46 0.06 0.10
13.6: 0.48 0.06 0.10
13.8: 0.35 0.04 0.07
14.0: 0.34 0.03 0.07

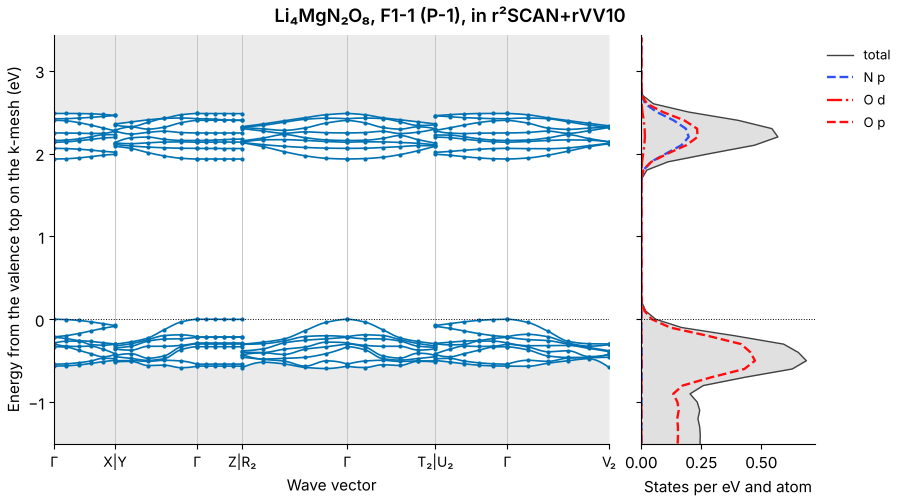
Bands and density of states of F1-1, in its cell of 60 atoms. The gap is 1.93 eV and direct. The valence top lies at Γ with most weight on O p, and the conduction bottom at Γ with most on N p. Dots are calculated levels and lines join them in order of energy; only 16 bands round the valence top were kept, and any others lie in the grey areas.

F1-12, an ordering of polymorph F1, has 60 atoms in the cell that was calculated.
Its relaxation, from the learned potential's structure, with the volume in Å³/atom, the pressure in GPa, the largest force in eV/Å and the energy in meV/atom above the last step's:
9.476 +0.57 0.413 +0.71
9.288 +1.70 0.413 +1.05
9.406 -0.17 0.236 +0.56
9.392 -0.70 0.247 +0.61
9.431 -0.29 0.144 +0.46
9.437 -0.18 0.130 +0.59
9.410 -0.07 0.117 +0.20
9.424 -0.29 0.130 +0.32
9.422 -0.16 0.099 +0.18
9.430 -0.28 0.086 +0.12
9.413 -0.16 0.100 +0.07
9.418 -0.29 0.178 +0.31
9.415 -0.16 0.055 0.00
9.419 -0.22 0.116 +0.05
9.417 -0.20 0.062 0.00
The relaxation didn't finish. Its last structure:
P1; a 6.187, b 8.166, c 11.344, α 95.3, β 98.1, γ 90.0
Li 0.833 0.360 0.819
Li 0.662 0.144 0.184
Li 0.111 0.112 0.959
Li 0.413 0.250 0.501
Li 0.817 0.842 0.819
Li 0.172 0.141 0.173
Li 0.914 0.249 0.501
Li 0.307 0.842 0.829
Li 0.159 0.655 0.178
Li 0.595 0.628 0.964
Li 0.110 0.751 0.501
Li 0.319 0.362 0.819
Li 0.648 0.655 0.179
Li 0.109 0.626 0.963
Li 0.608 0.750 0.501
Li 0.365 0.867 0.038
Mg 0.876 0.875 0.042
Mg 0.598 0.115 0.955
Mg 0.882 0.387 0.044
Mg 0.374 0.386 0.043
N 0.629 0.451 0.336
N 0.213 0.050 0.667
N 0.803 0.953 0.337
N 0.707 0.051 0.665
N 0.300 0.954 0.335
N 0.883 0.547 0.661
N 0.125 0.449 0.332
N 0.384 0.548 0.663
O 0.642 0.369 0.424
O 0.391 0.147 0.074
O 0.679 0.131 0.575
O 0.601 0.359 0.931
O 0.795 0.116 0.765
O 0.370 0.098 0.342
O 0.952 0.403 0.655
O 0.675 0.387 0.237
O 0.840 0.868 0.423
O 0.880 0.133 0.073
O 0.181 0.129 0.577
O 0.596 0.871 0.928
O 0.305 0.118 0.766
O 0.868 0.098 0.345
O 0.650 0.904 0.656
O 0.698 0.894 0.239
O 0.338 0.870 0.422
O 0.879 0.636 0.079
O 0.378 0.632 0.576
O 0.089 0.863 0.930
O 0.324 0.606 0.759
O 0.571 0.597 0.343
O 0.154 0.904 0.661
O 0.189 0.896 0.239
O 0.141 0.368 0.421
O 0.382 0.627 0.079
O 0.879 0.631 0.574
O 0.098 0.370 0.931
O 0.818 0.604 0.755
O 0.075 0.596 0.341
O 0.448 0.403 0.655
O 0.161 0.382 0.232
Li has 4 to 6 O at 1.87–2.29 Å (uncounted ones from 2.34); Mg has 4 O at 1.96–2.13 Å; N has 3 O at 1.24–1.27 Å.
By those neighbours, the Li polyhedra share corners and edges with one another and form a three-dimensional network; the Mg polyhedra share corners and edges with one another and form sheets; no two N share an anion. All the bonds between cations and anions together form a three-dimensional network.

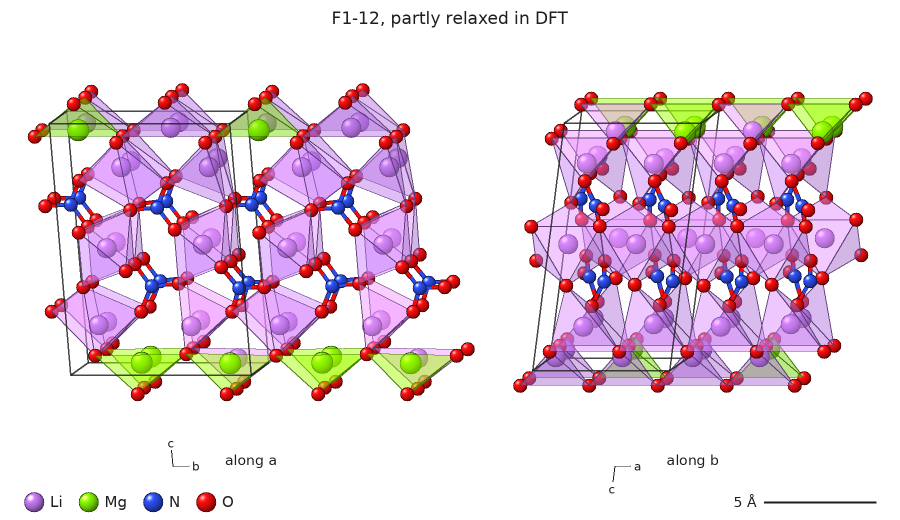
F1-12, partly relaxed in DFT, seen along a (left) and along b (right), with its conventional cell outlined. Polyhedra are drawn round Li and Mg.

Volume 9.42 Å³/atom. Energy +3.1 meV/atom above DFT's lowest, where the learned potential had +3.4 above its own lowest of these.
On the final k-mesh, 4×3×2, the largest force is 0.061 eV/Å.
The gap is 1.76 eV, and direct to within 0.005 eV.
The valence top lies at k = (0.000, 0.000, 0.000) in the calculated cell's axes, and is 97% O p. Its inverse masses along x, y and z are 0.84, 0.07 and 0.00 per electron mass.
The conduction bottom lies at k = (0.000, 0.000, 0.500) in the calculated cell's axes, and is 48% O p, 47% N p and 4% O d. Its inverse masses along x, y and z are 0.21, 0.10 and 0.01 per electron mass.
The relaxation and the bands in r²SCAN+rVV10 took 4694 s on 16 CPU cores (AMD EPYC).
In our DFT code, on that code's own k-mesh, r²SCAN without rVV10 gives a gap of 1.77 eV and the hybrid with 35.5% exact exchange 4.92 eV. That share is 1/ε∞, with ε∞ = 2.82 from r²SCAN's linear response for F1-1, since this one's own ε∞ wasn't calculated. Adding the shift gives 4.92 eV.
The density of states per eV and atom, smeared by 0.1 eV, against the energy in eV from the valence top. An orbital's share counts only what lies in the atoms' spheres. Energies with no states are left out. Columns: total, N p, O p.
-5.2: 0.05 0.00 0.03
-5.0: 0.42 0.00 0.28
-4.8: 0.62 0.00 0.43
-4.6: 0.39 0.00 0.27
-4.4: 0.53 0.00 0.37
-4.2: 0.55 0.00 0.40
-4.0: 0.58 0.00 0.43
-3.8: 0.66 0.00 0.50
-3.6: 0.75 0.00 0.57
-3.4: 0.58 0.00 0.45
-3.2: 0.21 0.00 0.16
-3.0: 0.11 0.00 0.07
-2.8: 0.28 0.00 0.17
-2.6: 0.46 0.00 0.32
-2.4: 0.52 0.00 0.38
-2.2: 0.59 0.00 0.44
-2.0: 0.36 0.00 0.25
-1.8: 0.21 0.00 0.14
-1.6: 0.24 0.00 0.15
-1.4: 0.30 0.00 0.19
-1.2: 0.23 0.00 0.15
-1.0: 0.32 0.00 0.22
-0.8: 0.48 0.00 0.33
-0.6: 0.44 0.00 0.30
-0.4: 0.38 0.00 0.26
-0.2: 0.29 0.00 0.21
0.0: 0.11 0.00 0.08
1.6: 0.02 0.01 0.01
1.8: 0.24 0.09 0.09
2.0: 0.47 0.16 0.19
2.2: 0.49 0.17 0.21
2.4: 0.11 0.04 0.05
5.4: 0.02 0.00 0.00
5.6: 0.03 0.00 0.00
5.8: 0.05 0.00 0.01
6.0: 0.04 0.00 0.01
6.2: 0.06 0.00 0.01
6.4: 0.11 0.00 0.02
6.6: 0.11 0.00 0.02
6.8: 0.13 0.00 0.03
7.0: 0.22 0.00 0.04
7.2: 0.23 0.00 0.05
7.4: 0.22 0.00 0.04
7.6: 0.14 0.00 0.03
7.8: 0.13 0.00 0.02
8.0: 0.19 0.01 0.03
8.2: 0.22 0.01 0.04
8.4: 0.19 0.01 0.03
8.6: 0.23 0.01 0.05
8.8: 0.23 0.01 0.05
9.0: 0.31 0.01 0.06
9.2: 0.29 0.01 0.06
9.4: 0.30 0.01 0.06
9.6: 0.25 0.01 0.04
9.8: 0.26 0.02 0.04
10.0: 0.31 0.02 0.04
10.2: 0.30 0.02 0.04
10.4: 0.28 0.02 0.04
10.6: 0.28 0.02 0.04
10.8: 0.33 0.02 0.05
11.0: 0.38 0.03 0.06
11.2: 0.40 0.03 0.06
11.4: 0.37 0.02 0.06
11.6: 0.32 0.02 0.05
11.8: 0.30 0.02 0.05
12.0: 0.37 0.03 0.06
12.2: 0.39 0.03 0.07
12.4: 0.38 0.03 0.07
12.6: 0.39 0.03 0.07
12.8: 0.37 0.03 0.07

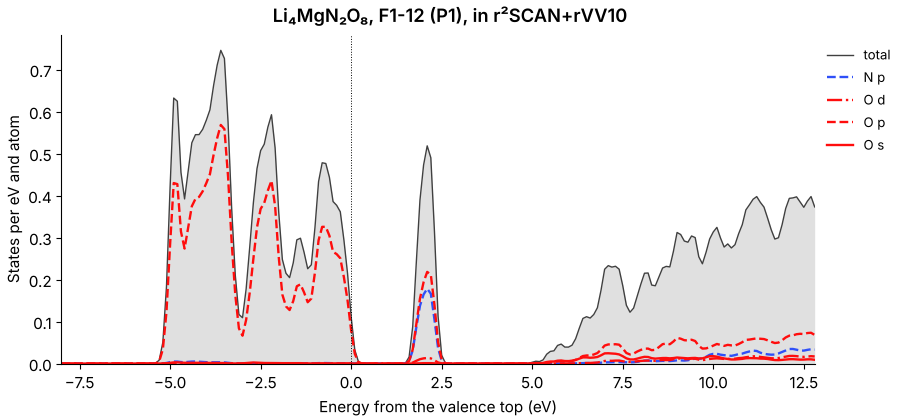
Density of states of F1-12, smeared by 0.1 eV. The gap on the k-mesh is 1.76 eV. The valence top has most weight on O p, and the conduction bottom on O p. No bands along a path were calculated for this cell of 60 atoms.

F1-20, an ordering of polymorph F1, has 60 atoms in the cell that was calculated.
Its relaxation, from the learned potential's structure, with the volume in Å³/atom, the pressure in GPa, the largest force in eV/Å and the energy in meV/atom above the last step's:
9.480 +0.56 0.420 +0.95
9.294 +1.65 0.436 +1.23
9.425 -0.25 0.096 +0.46
9.385 -0.48 0.264 +0.95
9.429 -0.32 0.112 +0.47
9.417 -0.04 0.107 +0.43
9.425 -0.20 0.100 +0.37
9.425 -0.33 0.121 +0.41
9.424 -0.29 0.084 +0.42
9.413 -0.15 0.164 +0.39
9.413 -0.17 0.170 +0.41
9.425 -0.21 0.103 +0.18
9.237 +0.91 0.090 +0.78
9.423 -0.44 0.399 +0.44
9.416 -0.25 0.161 +0.15
9.413 -0.15 0.090 +0.03
9.411 -0.14 0.078 +0.02
9.420 -0.23 0.036 0.00
Relaxed:
P1; a 6.190, b 8.185, c 11.321, α 84.6, β 81.8, γ 90.0
Li 0.176 0.638 0.819
Li 0.343 0.857 0.182
Li 0.584 0.750 0.499
Li 0.192 0.160 0.816
Li 0.816 0.856 0.182
Li 0.085 0.750 0.499
Li 0.689 0.164 0.828
Li 0.835 0.348 0.176
Li 0.413 0.383 0.964
Li 0.887 0.251 0.502
Li 0.623 0.605 0.042
Li 0.674 0.634 0.830
Li 0.359 0.347 0.175
Li 0.885 0.382 0.964
Li 0.390 0.251 0.499
Li 0.630 0.133 0.038
Mg 0.886 0.881 0.956
Mg 0.130 0.130 0.040
Mg 0.404 0.881 0.955
Mg 0.121 0.609 0.046
N 0.369 0.550 0.334
N 0.788 0.949 0.670
N 0.193 0.048 0.336
N 0.290 0.948 0.663
N 0.698 0.049 0.337
N 0.116 0.453 0.661
N 0.874 0.551 0.334
N 0.615 0.455 0.665
O 0.358 0.630 0.423
O 0.614 0.870 0.071
O 0.317 0.870 0.573
O 0.395 0.642 0.930
O 0.202 0.881 0.763
O 0.626 0.905 0.343
O 0.050 0.597 0.653
O 0.321 0.615 0.236
O 0.158 0.132 0.423
O 0.115 0.869 0.070
O 0.815 0.871 0.580
O 0.404 0.126 0.924
O 0.704 0.879 0.771
O 0.130 0.903 0.344
O 0.348 0.095 0.656
O 0.297 0.108 0.237
O 0.658 0.132 0.424
O 0.120 0.364 0.076
O 0.619 0.369 0.579
O 0.916 0.126 0.925
O 0.677 0.399 0.762
O 0.426 0.404 0.341
O 0.842 0.096 0.663
O 0.813 0.107 0.242
O 0.855 0.633 0.423
O 0.621 0.363 0.074
O 0.119 0.368 0.575
O 0.907 0.642 0.930
O 0.180 0.397 0.756
O 0.924 0.404 0.343
O 0.550 0.599 0.656
O 0.841 0.617 0.233
Li has 4 to 6 O at 1.85–2.25 Å (uncounted ones from 2.35); Mg has 4 O at 1.97–2.17 Å; N has 3 O at 1.24–1.26 Å.
By those neighbours, the Li polyhedra share corners and edges with one another and form a three-dimensional network; the Mg polyhedra share corners and edges with one another and form sheets; no two N share an anion. All the bonds between cations and anions together form a three-dimensional network.

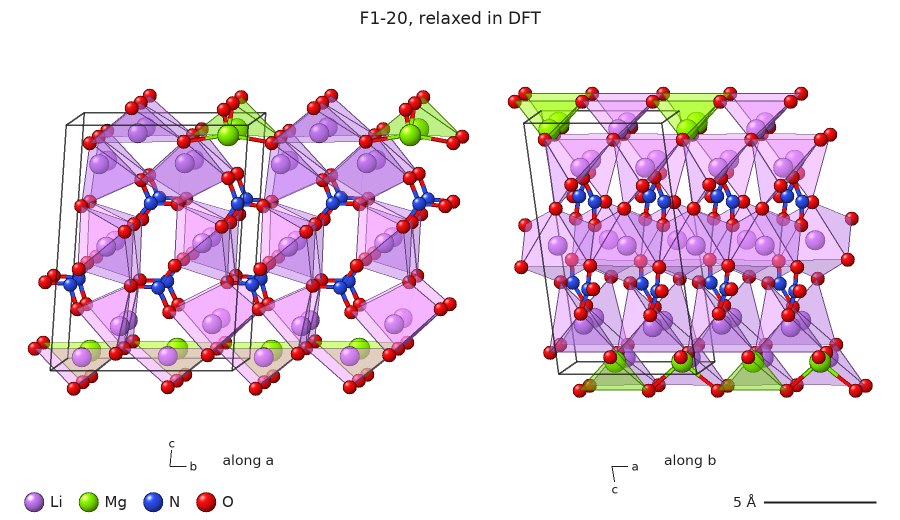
F1-20, relaxed in DFT, seen along a (left) and along b (right), with its conventional cell outlined. Polyhedra are drawn round Li and Mg where four to nine neighbours enclose it.

Volume 9.42 Å³/atom. Energy +5.3 meV/atom above DFT's lowest, where the learned potential had +5.7 above its own lowest of these.
On the final k-mesh, 4×3×2, the largest force is 0.034 eV/Å.
The gap is 1.54 eV, and direct to within 0.005 eV.
The valence top lies at k = (0.000, 0.000, 0.000) in the calculated cell's axes, and is 96% O p. Its inverse masses along x, y and z are 0.87, 0.03 and 0.00 per electron mass.
The conduction bottom lies at k = (0.000, 0.000, 0.500) in the calculated cell's axes, and is 48% O p, 46% N p and 4% O d. Its inverse masses along x, y and z are 0.22, 0.07 and 0.00 per electron mass.
The relaxation and the bands in r²SCAN+rVV10 took 8507 s on 16 CPU cores (AMD EPYC).
In our DFT code, on that code's own k-mesh, r²SCAN without rVV10 gives a gap of 1.54 eV and the hybrid with 35.5% exact exchange 4.66 eV. That share is 1/ε∞, with ε∞ = 2.82 from r²SCAN's linear response for F1-1, since this one's own ε∞ wasn't calculated. Adding the shift gives 4.66 eV.
The density of states per eV and atom, smeared by 0.1 eV, against the energy in eV from the valence top. An orbital's share counts only what lies in the atoms' spheres. Energies with no states are left out. Columns: total, N p, O p.
-5.4: 0.05 0.00 0.03
-5.2: 0.42 0.00 0.28
-5.0: 0.64 0.00 0.43
-4.8: 0.39 0.00 0.27
-4.6: 0.55 0.01 0.39
-4.4: 0.52 0.00 0.38
-4.2: 0.59 0.00 0.43
-4.0: 0.66 0.00 0.49
-3.8: 0.78 0.00 0.59
-3.6: 0.56 0.00 0.43
-3.4: 0.22 0.00 0.16
-3.2: 0.19 0.00 0.12
-3.0: 0.21 0.00 0.13
-2.8: 0.43 0.00 0.30
-2.6: 0.55 0.00 0.41
-2.4: 0.57 0.00 0.43
-2.2: 0.34 0.00 0.23
-2.0: 0.22 0.00 0.14
-1.8: 0.14 0.00 0.09
-1.6: 0.38 0.00 0.24
-1.4: 0.27 0.00 0.17
-1.2: 0.36 0.00 0.25
-1.0: 0.53 0.00 0.36
-0.8: 0.35 0.00 0.24
-0.6: 0.15 0.00 0.10
-0.4: 0.21 0.00 0.15
-0.2: 0.33 0.00 0.22
0.0: 0.09 0.00 0.06
1.4: 0.02 0.01 0.01
1.6: 0.24 0.09 0.09
1.8: 0.48 0.17 0.20
2.0: 0.49 0.17 0.21
2.2: 0.10 0.03 0.04
5.2: 0.02 0.00 0.00
5.4: 0.03 0.00 0.00
5.6: 0.05 0.00 0.01
5.8: 0.04 0.00 0.01
6.0: 0.06 0.00 0.01
6.2: 0.09 0.00 0.02
6.4: 0.12 0.00 0.02
6.6: 0.13 0.00 0.02
6.8: 0.22 0.00 0.04
7.0: 0.27 0.00 0.05
7.2: 0.21 0.00 0.04
7.4: 0.14 0.00 0.02
7.6: 0.14 0.00 0.03
7.8: 0.18 0.01 0.03
8.0: 0.20 0.01 0.03
8.2: 0.20 0.01 0.03
8.4: 0.21 0.01 0.04
8.6: 0.23 0.01 0.04
8.8: 0.31 0.01 0.06
9.0: 0.31 0.01 0.06
9.2: 0.30 0.01 0.06
9.4: 0.25 0.01 0.04
9.6: 0.27 0.02 0.04
9.8: 0.33 0.02 0.05
10.0: 0.29 0.02 0.04
10.2: 0.27 0.02 0.04
10.4: 0.29 0.02 0.04
10.6: 0.35 0.02 0.05
10.8: 0.38 0.03 0.06
11.0: 0.39 0.03 0.06
11.2: 0.38 0.02 0.06
11.4: 0.31 0.02 0.05
11.6: 0.31 0.02 0.05
11.8: 0.38 0.03 0.06
12.0: 0.40 0.03 0.07
12.2: 0.37 0.03 0.07
12.4: 0.40 0.03 0.08
12.6: 0.36 0.03 0.07

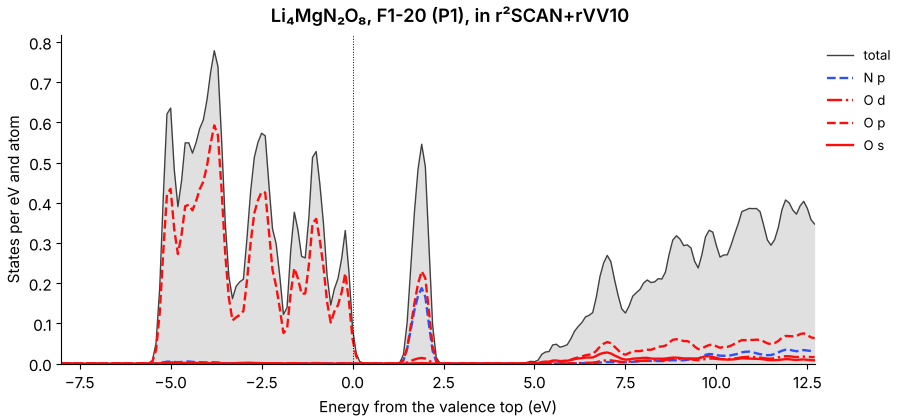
Density of states of F1-20, smeared by 0.1 eV. The gap on the k-mesh is 1.54 eV. The valence top has most weight on O p, and the conduction bottom on O p. No bands along a path were calculated for this cell of 60 atoms.

F1-4, an ordering of polymorph F1, has 60 atoms in the cell that was calculated.
Its relaxation, from the learned potential's structure, with the volume in Å³/atom, the pressure in GPa, the largest force in eV/Å and the energy in meV/atom above the last step's:
9.529 +0.56 0.407 +0.76
9.339 +1.63 0.442 +1.06
9.456 -0.19 0.184 +0.35
9.443 -0.55 0.265 +0.60
9.478 -0.32 0.130 +0.43
9.477 -0.10 0.136 +0.33
9.468 -0.19 0.116 +0.20
9.467 -0.33 0.155 +0.24
9.463 -0.17 0.053 +0.10
9.466 -0.24 0.156 +0.22
9.464 -0.18 0.054 +0.01
9.462 -0.22 0.066 +0.10
9.463 -0.20 0.028 0.00
Relaxed:
P1; a 6.158, b 8.286, c 11.293, α 95.5, β 98.1, γ 90.0
Li 0.829 0.362 0.826
Li 0.672 0.148 0.184
Li 0.405 0.251 0.499
Li 0.812 0.840 0.816
Li 0.173 0.146 0.184
Li 0.906 0.251 0.500
Li 0.878 0.405 0.038
Li 0.315 0.842 0.825
Li 0.156 0.651 0.175
Li 0.604 0.618 0.962
Li 0.109 0.749 0.501
Li 0.327 0.359 0.818
Li 0.656 0.652 0.175
Li 0.104 0.617 0.962
Li 0.609 0.750 0.501
Li 0.372 0.856 0.034
Mg 0.109 0.120 0.958
Mg 0.874 0.871 0.040
Mg 0.609 0.120 0.958
Mg 0.381 0.390 0.045
N 0.628 0.452 0.335
N 0.209 0.051 0.667
N 0.800 0.951 0.337
N 0.709 0.054 0.666
N 0.299 0.950 0.337
N 0.881 0.547 0.664
N 0.129 0.450 0.335
N 0.380 0.548 0.663
O 0.635 0.370 0.423
O 0.389 0.150 0.073
O 0.674 0.131 0.576
O 0.600 0.357 0.929
O 0.798 0.121 0.765
O 0.362 0.095 0.344
O 0.942 0.404 0.655
O 0.674 0.389 0.236
O 0.841 0.869 0.425
O 0.889 0.116 0.073
O 0.174 0.129 0.577
O 0.596 0.877 0.925
O 0.299 0.119 0.766
O 0.863 0.096 0.345
O 0.658 0.907 0.658
O 0.692 0.892 0.240
O 0.341 0.869 0.425
O 0.882 0.645 0.073
O 0.379 0.632 0.577
O 0.092 0.876 0.924
O 0.320 0.605 0.760
O 0.577 0.597 0.344
O 0.158 0.904 0.659
O 0.192 0.890 0.240
O 0.134 0.370 0.424
O 0.383 0.627 0.074
O 0.878 0.631 0.578
O 0.103 0.356 0.929
O 0.819 0.604 0.760
O 0.077 0.595 0.342
O 0.439 0.404 0.654
O 0.177 0.385 0.237
Li has 3 to 6 O at 1.90–2.27 Å (uncounted ones from 2.35); Mg has 4 O at 1.95–2.04 Å; N has 3 O at 1.24–1.26 Å.
By those neighbours, the Li polyhedra share corners and edges with one another and form a three-dimensional network; the Mg polyhedra share corners and edges with one another and form chains; no two N share an anion. All the bonds between cations and anions together form a three-dimensional network.

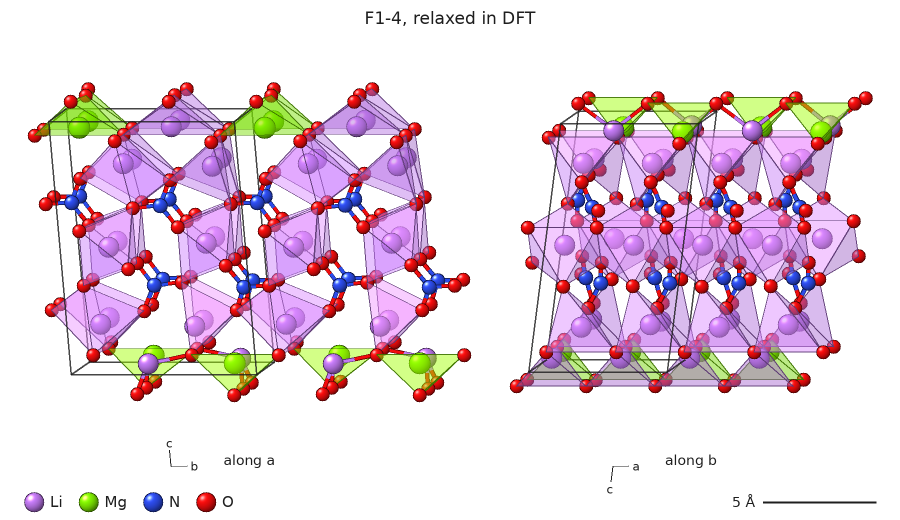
F1-4, relaxed in DFT, seen along a (left) and along b (right), with its conventional cell outlined. Polyhedra are drawn round Li and Mg where four to nine neighbours enclose it.

Volume 9.46 Å³/atom. Energy +1.2 meV/atom above DFT's lowest, where the learned potential had +1.1 above its own lowest of these.
On the final k-mesh, 4×3×2, the largest force is 0.030 eV/Å.
The gap is 1.72 eV, and direct to within rounding.
The valence top lies at k = (0.000, 0.000, 0.000) in the calculated cell's axes, and is 97% O p. Its inverse masses along x, y and z are 1.00, 0.06 and 0.00 per electron mass.
The conduction bottom lies at k = (0.000, 0.000, 0.500) in the calculated cell's axes, and is 48% O p, 47% N p and 4% O d. Its inverse masses along x, y and z are 0.24, 0.10 and 0.00 per electron mass.
The relaxation and the bands in r²SCAN+rVV10 took 3727 s on 16 CPU cores (AMD EPYC).
In our DFT code, on that code's own k-mesh, r²SCAN without rVV10 gives a gap of 1.72 eV and the hybrid with 35.5% exact exchange 4.86 eV. That share is 1/ε∞, with ε∞ = 2.82 from r²SCAN's linear response for F1-1, since this one's own ε∞ wasn't calculated. Adding the shift gives 4.86 eV.
The density of states per eV and atom, smeared by 0.1 eV, against the energy in eV from the valence top. An orbital's share counts only what lies in the atoms' spheres. Energies with no states are left out. Columns: total, N p, O p.
-5.2: 0.04 0.00 0.03
-5.0: 0.40 0.00 0.27
-4.8: 0.65 0.01 0.45
-4.6: 0.39 0.00 0.27
-4.4: 0.53 0.00 0.38
-4.2: 0.53 0.00 0.38
-4.0: 0.58 0.00 0.43
-3.8: 0.69 0.00 0.52
-3.6: 0.82 0.00 0.62
-3.4: 0.52 0.00 0.40
-3.2: 0.21 0.00 0.16
-3.0: 0.10 0.00 0.06
-2.8: 0.22 0.00 0.13
-2.6: 0.49 0.00 0.33
-2.4: 0.62 0.00 0.45
-2.2: 0.56 0.00 0.42
-2.0: 0.33 0.00 0.23
-1.8: 0.24 0.00 0.15
-1.6: 0.23 0.00 0.15
-1.4: 0.32 0.00 0.20
-1.2: 0.22 0.00 0.15
-1.0: 0.23 0.00 0.15
-0.8: 0.58 0.00 0.40
-0.6: 0.61 0.00 0.42
-0.4: 0.37 0.00 0.26
-0.2: 0.16 0.00 0.11
0.0: 0.04 0.00 0.03
1.6: 0.03 0.01 0.01
1.8: 0.22 0.08 0.09
2.0: 0.51 0.18 0.21
2.2: 0.47 0.16 0.21
2.4: 0.10 0.03 0.05
5.4: 0.02 0.00 0.00
5.6: 0.03 0.00 0.00
5.8: 0.05 0.00 0.01
6.0: 0.04 0.00 0.01
6.2: 0.05 0.00 0.01
6.4: 0.11 0.00 0.02
6.6: 0.12 0.00 0.02
6.8: 0.11 0.00 0.02
7.0: 0.22 0.00 0.04
7.2: 0.26 0.00 0.05
7.4: 0.22 0.00 0.04
7.6: 0.14 0.00 0.03
7.8: 0.14 0.00 0.03
8.0: 0.20 0.01 0.03
8.2: 0.21 0.01 0.03
8.4: 0.20 0.01 0.04
8.6: 0.22 0.01 0.04
8.8: 0.24 0.01 0.05
9.0: 0.33 0.01 0.06
9.2: 0.29 0.01 0.06
9.4: 0.30 0.01 0.05
9.6: 0.24 0.01 0.04
9.8: 0.30 0.02 0.04
10.0: 0.31 0.02 0.04
10.2: 0.27 0.02 0.04
10.4: 0.27 0.02 0.04
10.6: 0.30 0.02 0.05
10.8: 0.37 0.03 0.06
11.0: 0.39 0.03 0.06
11.2: 0.38 0.03 0.06
11.4: 0.35 0.02 0.05
11.6: 0.30 0.02 0.05
11.8: 0.31 0.03 0.05
12.0: 0.41 0.04 0.07
12.2: 0.39 0.03 0.07
12.4: 0.37 0.03 0.07
12.6: 0.42 0.04 0.08
12.8: 0.34 0.03 0.06

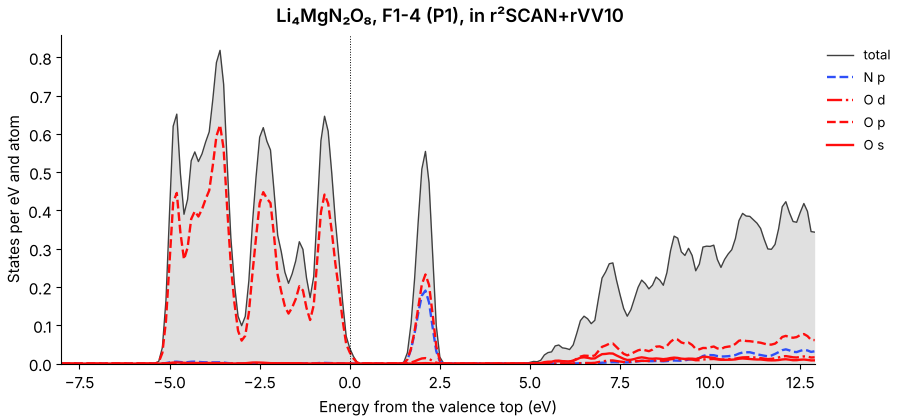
Density of states of F1-4, smeared by 0.1 eV. The gap on the k-mesh is 1.72 eV. The valence top has most weight on O p, and the conduction bottom on O p. No bands along a path were calculated for this cell of 60 atoms.

F1-SQS, a special quasirandom structure of polymorph F1, has 60 atoms in the cell that was calculated.
Relaxed:
P1; a 6.216, b 7.964, c 11.902, α 85.2, β 83.2, γ 89.9
Li 0.166 0.643 0.824
Li 0.334 0.861 0.168
Li 0.871 0.886 0.975
Li 0.596 0.744 0.499
Li 0.131 0.110 0.038
Li 0.824 0.859 0.171
Li 0.393 0.881 0.970
Li 0.083 0.750 0.494
Li 0.673 0.135 0.830
Li 0.838 0.353 0.182
Li 0.395 0.376 0.971
Li 0.906 0.247 0.497
Li 0.611 0.631 0.033
Li 0.655 0.650 0.834
Li 0.348 0.352 0.170
Li 0.605 0.114 0.034
Mg 0.179 0.139 0.822
Mg 0.122 0.627 0.033
Mg 0.877 0.374 0.972
Mg 0.407 0.253 0.495
N 0.376 0.554 0.338
N 0.802 0.953 0.658
N 0.198 0.044 0.340
N 0.295 0.947 0.657
N 0.697 0.044 0.342
N 0.123 0.455 0.656
N 0.877 0.548 0.341
N 0.622 0.449 0.661
O 0.356 0.632 0.426
O 0.605 0.870 0.076
O 0.329 0.864 0.574
O 0.387 0.635 0.923
O 0.196 0.891 0.750
O 0.619 0.901 0.350
O 0.054 0.599 0.650
O 0.330 0.615 0.246
O 0.176 0.125 0.430
O 0.103 0.860 0.076
O 0.822 0.867 0.574
O 0.399 0.135 0.918
O 0.696 0.899 0.750
O 0.119 0.901 0.346
O 0.359 0.100 0.650
O 0.298 0.108 0.251
O 0.669 0.132 0.429
O 0.107 0.376 0.078
O 0.633 0.364 0.573
O 0.908 0.146 0.916
O 0.684 0.384 0.749
O 0.444 0.403 0.345
O 0.889 0.096 0.650
O 0.803 0.104 0.253
O 0.857 0.628 0.429
O 0.614 0.357 0.079
O 0.140 0.373 0.568
O 0.897 0.620 0.923
O 0.179 0.390 0.747
O 0.949 0.401 0.347
O 0.553 0.594 0.654
O 0.824 0.610 0.250
Li has 3 to 6 O at 1.87–2.28 Å (uncounted ones from 2.26); Mg has 4 to 6 O at 1.88–2.25 Å; N has 3 O at 1.23–1.29 Å.
By those neighbours, the Li polyhedra share corners and edges with one another and form chains and sheets; the Mg polyhedra share corners and edges with one another and form isolated groups; no two N share an anion. All the bonds between cations and anions together form a three-dimensional network.
Volume 9.72 Å³/atom. Energy +50.5 meV/atom above DFT's lowest, where the learned potential had +50.3 above its own lowest of these.
On the final k-mesh, 4×3×2, the largest force is 0.035 eV/Å.
The gap is 0.83 eV, and the smallest direct one 0.84 eV.
The valence top lies at k = (0.000, 0.333, 0.000) in the calculated cell's axes, and is 96% O p. Its inverse masses along x, y and z are 0.89, -0.01 and 0.00 per electron mass.
The conduction bottom lies at k = (0.500, 0.000, 0.500) in the calculated cell's axes, and is 52% O p, 44% N p and 3% O d. Its inverse masses along x, y and z are 0.02, 0.05 and 0.02 per electron mass.
The relaxation and the bands in r²SCAN+rVV10 took 11883 s on 16 CPU cores (AMD EPYC).
In our DFT code, on that code's own k-mesh, r²SCAN without rVV10 gives a gap of 0.83 eV and the hybrid with 35.5% exact exchange 3.79 eV. That share is 1/ε∞, with ε∞ = 2.82 from r²SCAN's linear response for F1-1. Adding the shift gives 3.80 eV.

S222, an ordered state, has 30 atoms in the cell that was calculated.
Relaxed:
P1; a 3.265, b 7.258, c 13.913, α 90.3, β 96.5, γ 90.7
Li 0.964 0.576 0.410
Li 0.071 0.082 0.605
Li 0.046 0.560 0.588
Li 0.737 0.259 0.923
Li 0.988 0.255 0.257
Li 0.038 0.769 0.761
Li 0.973 0.059 0.427
Li 0.370 0.922 0.087
Mg 0.538 0.821 0.563
Mg 0.488 0.319 0.454
N 0.560 0.863 0.924
N 0.274 0.323 0.100
N 0.036 0.351 0.758
N 0.921 0.834 0.250
O 0.730 0.999 0.971
O 0.519 0.073 0.514
O 0.898 0.841 0.159
O 0.072 0.815 0.635
O 0.102 0.441 0.143
O 0.373 0.747 0.968
O 0.276 0.327 0.009
O 0.576 0.850 0.835
O 0.117 0.220 0.815
O 0.506 0.575 0.502
O 0.445 0.188 0.147
O 0.952 0.313 0.382
O 0.769 0.702 0.290
O 0.110 0.336 0.671
O 0.095 0.964 0.299
O 0.880 0.494 0.787
Li has 2 to 5 O at 1.80–2.40 Å (uncounted ones from 2.21); Mg has 4 O at 1.91–1.97 Å; N has 3 O at 1.23–1.28 Å.
By those neighbours, the Li polyhedra share corners and edges with one another and form chains and sheets; the Mg polyhedra share corners with one another and form sheets; no two N share an anion. All the bonds between cations and anions together form a three-dimensional network.
Volume 10.92 Å³/atom. Energy +30.6 meV/atom above DFT's lowest, where the learned potential had +21.2 above its own lowest of these.
On the final k-mesh, 7×3×2, the largest force is 0.028 eV/Å.
The gap is 2.47 eV, and the smallest direct one 2.65 eV.
The valence top lies at Γ, and is 97% O p. Its inverse masses along x, y and z are 0.49, 0.41 and 0.00 per electron mass.
The conduction bottom lies at Z, and is 49% N p, 47% O p and 4% O d. Its inverse masses along x, y and z are 0.05, 0.15 and 0.01 per electron mass.
The relaxation and the bands in r²SCAN+rVV10 took 2828 s on 16 CPU cores (AMD EPYC).
In our DFT code, on that code's own k-mesh, r²SCAN without rVV10 gives a gap of 2.47 eV and the hybrid with 35.5% exact exchange 5.79 eV. That share is 1/ε∞, with ε∞ = 2.82 from r²SCAN's linear response for F1-1, since this one's own ε∞ wasn't calculated. Adding the shift gives 5.79 eV.

S229, an ordered state, has 30 atoms in the cell that was calculated.
Relaxed:
P1; a 3.297, b 7.289, c 13.754, α 90.1, β 90.7, γ 90.3
Li 0.225 0.620 0.122
Li 0.752 0.776 0.437
Li 0.717 0.596 0.785
Li 0.771 0.792 0.615
Li 0.850 0.078 0.280
Li 0.767 0.297 0.449
Li 0.457 0.105 0.944
Li 0.778 0.279 0.627
Mg 0.269 0.534 0.586
Mg 0.267 0.036 0.478
N 0.301 0.478 0.927
N 0.407 0.992 0.120
N 0.901 0.013 0.786
N 0.821 0.494 0.276
O 0.179 0.460 0.012
O 0.221 0.620 0.879
O 0.278 0.865 0.066
O 0.265 0.783 0.528
O 0.748 0.611 0.210
O 0.773 0.538 0.657
O 0.351 0.984 0.211
O 0.714 0.879 0.750
O 0.764 0.038 0.406
O 0.949 0.019 0.878
O 0.003 0.351 0.255
O 0.273 0.284 0.533
O 0.593 0.124 0.085
O 0.037 0.136 0.734
O 0.711 0.526 0.361
O 0.507 0.355 0.888
Li has 4 O at 1.79–2.12 Å; Mg has 4 O at 1.91–1.98 Å; N has 3 O at 1.24–1.27 Å.
By those neighbours, the Li polyhedra share corners and edges with one another and form chains and sheets; the Mg polyhedra share corners with one another and form sheets; no two N share an anion. All the bonds between cations and anions together form a three-dimensional network.
Volume 11.02 Å³/atom. Energy +31.6 meV/atom above DFT's lowest, where the learned potential had +21.6 above its own lowest of these.
On the final k-mesh, 7×3×2, the largest force is 0.031 eV/Å.
The gap is 2.28 eV, and the smallest direct one 2.35 eV.
The valence top lies at Γ, and is 97% O p. Its inverse masses along x, y and z are 0.36, 0.46 and 0.01 per electron mass.
The conduction bottom lies at k = (0.286, 0.000, 0.000) in the calculated cell's axes, and is 49% O p, 46% N p and 3% O d. Its inverse masses along x, y and z are 0.07, 0.08 and 0.02 per electron mass.
The relaxation and the bands in r²SCAN+rVV10 took 1309 s on 16 CPU cores (AMD EPYC).
In our DFT code, on that code's own k-mesh, r²SCAN without rVV10 gives a gap of 2.27 eV and the hybrid with 35.5% exact exchange 5.60 eV. That share is 1/ε∞, with ε∞ = 2.82 from r²SCAN's linear response for F1-1, since this one's own ε∞ wasn't calculated. Adding the shift gives 5.61 eV.

S40, an ordered state, has 30 atoms in the cell that was calculated.
Its relaxation, from the learned potential's structure, with the volume in Å³/atom, the pressure in GPa, the largest force in eV/Å and the energy in meV/atom above the last step's:
9.893 +0.58 0.430 +0.68
9.696 +1.41 0.335 +1.19
9.827 +0.05 0.066 +0.15
9.853 -0.46 0.166 +0.23
9.860 -0.26 0.039 +0.06
9.830 +0.01 0.052 +0.05
9.841 -0.11 0.017 0.00
Relaxed:
P1; a 3.012, b 7.328, c 13.832, α 75.4, β 88.0, γ 89.0
Li 0.198 0.116 0.562
Li 0.221 0.841 0.362
Li 0.702 0.114 0.433
Li 0.912 0.808 0.948
Li 0.182 0.641 0.718
Li 0.738 0.622 0.271
Li 0.677 0.395 0.630
Li 0.901 0.261 0.059
Mg 0.209 0.471 0.467
Mg 0.694 0.761 0.522
N 0.424 0.287 0.235
N 0.698 0.450 0.895
N 0.226 0.852 0.110
N 0.415 0.997 0.767
O 0.378 0.305 0.143
O 0.195 0.949 0.475
O 0.884 0.533 0.951
O 0.705 0.285 0.516
O 0.673 0.528 0.803
O 0.029 0.993 0.060
O 0.265 0.926 0.700
O 0.616 0.147 0.286
O 0.381 0.732 0.067
O 0.721 0.660 0.397
O 0.425 0.895 0.855
O 0.183 0.578 0.596
O 0.548 0.159 0.747
O 0.277 0.415 0.274
O 0.549 0.290 0.931
O 0.261 0.824 0.203
Li has 3 to 6 O at 1.82–2.34 Å (uncounted ones from 2.19); Mg has 5 O at 2.02–2.13 Å; N has 3 O at 1.22–1.27 Å.
By those neighbours, the Li polyhedra share corners and edges with one another and form sheets; the Mg polyhedra share edges with one another and form chains; no two N share an anion. All the bonds between cations and anions together form a three-dimensional network.

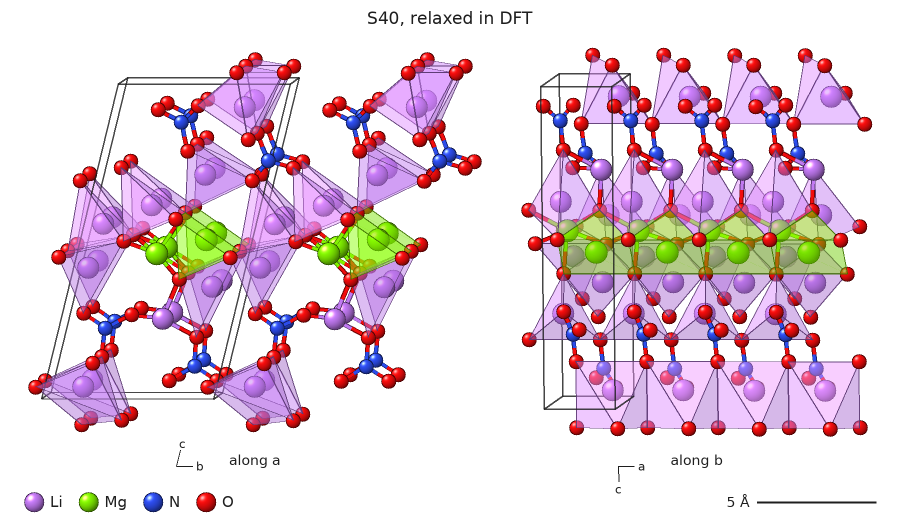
S40, relaxed in DFT, seen along a (left) and along b (right), with its conventional cell outlined. Polyhedra are drawn round Li and Mg where four to nine neighbours enclose it.

Volume 9.84 Å³/atom. Energy +11.0 meV/atom above DFT's lowest, where the learned potential had +7.6 above its own lowest of these.
On the final k-mesh, 8×4×2, the largest force is 0.018 eV/Å.
The gap is 1.59 eV, and the smallest direct one 1.62 eV.
The valence top lies at X, and is 97% O p. Its inverse masses along x, y and z are 1.18, 0.06 and 0.00 per electron mass.
The conduction bottom lies at 0.5 of the way from Y to Γ, and is 50% O p, 45% N p and 3% O d. Its inverse masses along x, y and z are 0.03, 0.14 and 0.01 per electron mass.
The relaxation and the bands in r²SCAN+rVV10 took 2545 s on 16 CPU cores (AMD EPYC).
In our DFT code, on that code's own k-mesh, r²SCAN without rVV10 gives a gap of 1.58 eV and the hybrid with 35.5% exact exchange 4.73 eV. That share is 1/ε∞, with ε∞ = 2.82 from r²SCAN's linear response for F1-1, since this one's own ε∞ wasn't calculated. Adding the shift gives 4.73 eV.
The bands nearest the valence top, in eV from it:
Γ: -1.35 -0.95 -0.81 -0.44 -0.40 -0.32 -0.03 -0.01 1.61 1.80 1.96 2.17 4.83 5.62 6.21 6.72
X: -1.18 -0.77 -0.56 -0.53 -0.44 -0.38 -0.27 0.00 1.67 1.77 1.92 2.15 5.49 5.76 6.09 6.27
Y: -1.56 -1.52 -1.33 -1.28 -0.85 -0.71 -0.57 -0.48 1.59 1.75 1.87 1.98 6.67 6.94 7.45 7.51
Z: -1.35 -0.95 -0.81 -0.44 -0.40 -0.32 -0.03 -0.01 1.61 1.80 1.95 2.17 5.08 5.20 6.49 6.69
R: -1.86 -1.81 -1.36 -1.27 -0.80 -0.72 -0.40 -0.37 1.67 1.69 1.81 1.98 6.50 6.89 7.39 7.61
T: -1.56 -1.52 -1.33 -1.28 -0.85 -0.71 -0.57 -0.48 1.59 1.75 1.86 1.98 6.67 6.96 7.43 7.55
U: -1.18 -0.77 -0.56 -0.53 -0.44 -0.38 -0.27 0.00 1.67 1.77 1.92 2.15 5.49 5.82 6.00 6.22
V: -1.86 -1.82 -1.36 -1.27 -0.80 -0.72 -0.39 -0.37 1.67 1.69 1.81 1.99 6.48 6.94 7.47 7.50
0.5 of the way from Γ to X: -1.21 -0.80 -0.78 -0.50 -0.45 -0.30 -0.12 -0.01 1.64 1.79 1.94 2.16 5.08 5.69 6.22 6.47
0.5 of the way from Y to Γ: -1.49 -1.44 -1.20 -1.14 -0.95 -0.77 -0.38 -0.21 1.58 1.75 1.92 2.01 6.02 6.51 7.16 7.50
0.5 of the way from Γ to Z: -1.35 -0.95 -0.81 -0.44 -0.40 -0.32 -0.03 -0.01 1.61 1.80 1.95 2.17 4.91 5.44 6.36 6.71
0.5 of the way from R to Γ: -1.47 -1.43 -1.39 -1.16 -0.90 -0.64 -0.35 -0.23 1.61 1.72 1.86 2.06 6.11 6.57 7.03 7.24
0.5 of the way from Γ to T: -1.49 -1.44 -1.20 -1.14 -0.95 -0.77 -0.38 -0.21 1.59 1.75 1.91 2.01 6.05 6.43 7.23 7.51
0.5 of the way from U to Γ: -1.21 -0.80 -0.78 -0.50 -0.45 -0.30 -0.12 -0.01 1.64 1.79 1.94 2.16 5.09 5.65 6.29 6.44
0.5 of the way from Γ to V: -1.47 -1.43 -1.39 -1.16 -0.90 -0.63 -0.35 -0.23 1.61 1.72 1.86 2.06 6.14 6.52 7.06 7.24
The density of states per eV and atom, smeared by 0.1 eV, against the energy in eV from the valence top. An orbital's share counts only what lies in the atoms' spheres. Energies with no states are left out. Columns: total, N p, O p.
-5.4: 0.01 0.00 0.01
-5.2: 0.34 0.00 0.23
-5.0: 0.55 0.01 0.38
-4.8: 0.36 0.00 0.25
-4.6: 0.52 0.00 0.37
-4.4: 0.63 0.00 0.46
-4.2: 0.72 0.00 0.54
-4.0: 0.71 0.00 0.54
-3.8: 0.66 0.00 0.50
-3.6: 0.63 0.00 0.49
-3.4: 0.20 0.00 0.15
-3.2: 0.18 0.00 0.10
-3.0: 0.27 0.00 0.15
-2.8: 0.37 0.00 0.25
-2.6: 0.61 0.00 0.44
-2.4: 0.59 0.00 0.44
-2.2: 0.36 0.00 0.26
-2.0: 0.18 0.00 0.12
-1.8: 0.13 0.00 0.08
-1.6: 0.27 0.00 0.17
-1.4: 0.40 0.00 0.26
-1.2: 0.25 0.00 0.17
-1.0: 0.24 0.00 0.16
-0.8: 0.37 0.00 0.25
-0.6: 0.31 0.00 0.22
-0.4: 0.49 0.00 0.35
-0.2: 0.22 0.00 0.16
0.0: 0.09 0.00 0.07
0.2: 0.01 0.00 0.00
1.4: 0.03 0.01 0.01
1.6: 0.36 0.13 0.15
1.8: 0.48 0.17 0.20
2.0: 0.36 0.12 0.15
2.2: 0.10 0.03 0.04
5.0: 0.01 0.00 0.00
5.2: 0.03 0.00 0.00
5.4: 0.05 0.00 0.01
5.6: 0.05 0.00 0.01
5.8: 0.05 0.00 0.01
6.0: 0.07 0.00 0.01
6.2: 0.10 0.00 0.02
6.4: 0.14 0.00 0.02
6.6: 0.19 0.00 0.03
6.8: 0.16 0.00 0.03
7.0: 0.17 0.00 0.03
7.2: 0.15 0.00 0.03
7.4: 0.29 0.00 0.06
7.6: 0.31 0.01 0.06
7.8: 0.26 0.01 0.05
8.0: 0.25 0.01 0.04
8.2: 0.18 0.00 0.03
8.4: 0.32 0.01 0.06
8.6: 0.36 0.01 0.07
8.8: 0.28 0.01 0.05
9.0: 0.30 0.01 0.05
9.2: 0.36 0.02 0.06
9.4: 0.35 0.02 0.05
9.6: 0.22 0.01 0.03
9.8: 0.20 0.01 0.03
10.0: 0.24 0.01 0.04
10.2: 0.23 0.01 0.04
10.4: 0.29 0.02 0.04
10.6: 0.30 0.02 0.04
10.8: 0.28 0.02 0.04
11.0: 0.31 0.02 0.05
11.2: 0.33 0.03 0.05
11.4: 0.34 0.03 0.05
11.6: 0.36 0.03 0.06
11.8: 0.33 0.04 0.05
12.0: 0.35 0.04 0.06
12.2: 0.33 0.03 0.05
12.4: 0.35 0.04 0.06
12.6: 0.35 0.04 0.06

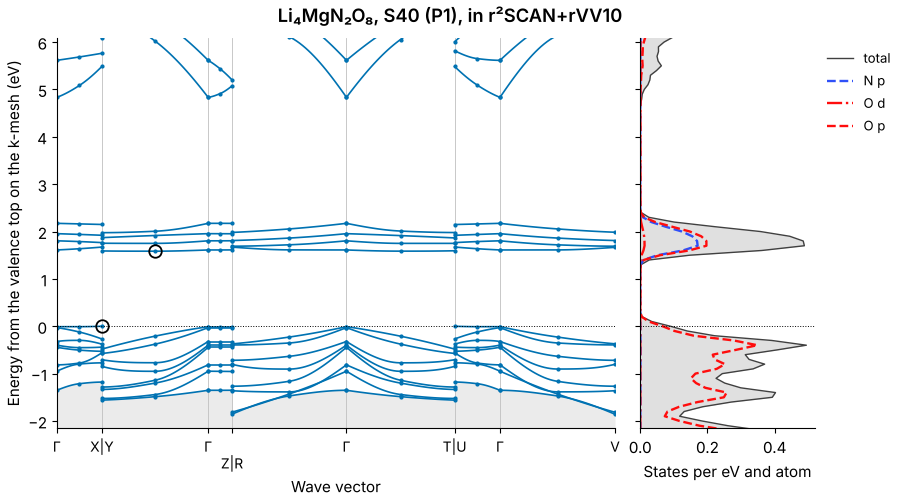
Bands and density of states of S40, in its cell of 30 atoms. The gap is 1.59 eV and indirect. The valence top lies at X with most weight on O p, and the conduction bottom between Y and Γ with most on O p. Dots are calculated levels and lines join them in order of energy; only 16 bands round the valence top were kept, and any others lie in the grey areas. Rings mark the band edges.

S43, an ordered state, has 30 atoms in the cell that was calculated.
Its relaxation, from the learned potential's structure, with the volume in Å³/atom, the pressure in GPa, the largest force in eV/Å and the energy in meV/atom above the last step's:
9.890 +0.60 0.425 +0.85
9.694 +1.52 0.399 +0.94
9.838 -0.37 0.131 +0.23
9.795 -0.33 0.138 +0.42
9.826 +0.06 0.076 +0.04
9.828 -0.12 0.023 0.00
Relaxed:
P-1; a 3.010, b 7.529, c 13.290, α 101.4, β 91.8, γ 92.0
Li 2i 0.230 0.013 0.435
Li 2i 0.272 0.703 0.630
Li 2i 0.762 0.063 0.911
Li 2i 0.224 0.505 0.270
Mg 2i 0.249 0.354 0.533
N 2i 0.157 0.179 0.766
N 2i 0.809 0.281 0.121
O 2i 0.269 0.206 0.860
O 2i 0.262 0.829 0.518
O 2i 0.007 0.401 0.089
O 2i 0.679 0.305 0.212
O 2i 0.270 0.875 0.936
O 2i 0.733 0.705 0.286
O 2i 0.933 0.040 0.726
O 2i 0.760 0.536 0.599
Li has 4 or 5 O at 1.82–2.18 Å (uncounted ones from 2.20); Mg has 5 O at 2.03–2.14 Å; N has 3 O at 1.22–1.28 Å.
By those neighbours, the Li polyhedra share corners and edges with one another and form chains; the Mg polyhedra share edges with one another and form chains; no two N share an anion. All the bonds between cations and anions together form a three-dimensional network.

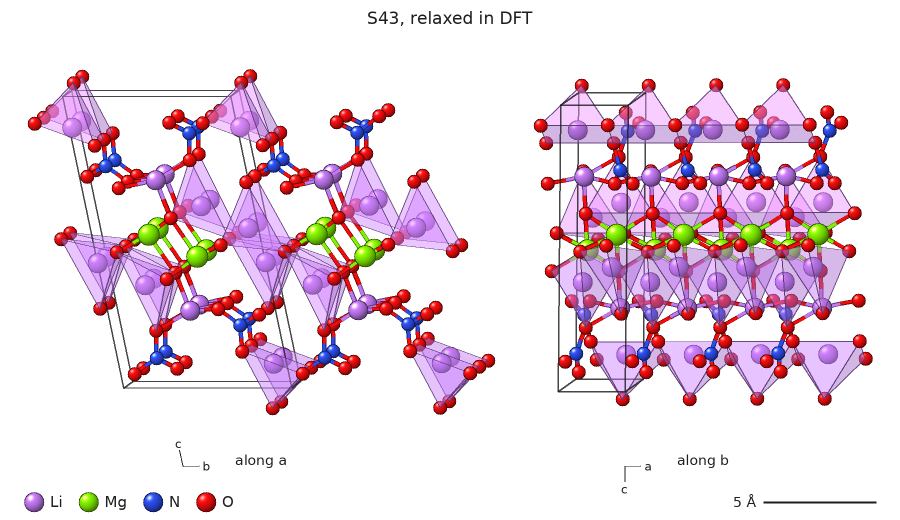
S43, relaxed in DFT, seen along a (left) and along b (right), with its conventional cell outlined. Polyhedra are drawn round Li where four to nine neighbours enclose it.

Volume 9.83 Å³/atom. Energy +12.6 meV/atom above DFT's lowest, where the learned potential had +8.7 above its own lowest of these.
On the final k-mesh, 8×3×2, the largest force is 0.022 eV/Å.
The gap is 1.38 eV, and the smallest direct one 1.44 eV.
The valence top lies at Γ, and is 97% O p. Its inverse masses along x, y and z are 1.60, 0.04 and 0.01 per electron mass.
The conduction bottom lies at V_2, and is 48% N p, 46% O p and 4% O d. Its inverse masses along x, y and z are 0.01, 0.12 and 0.14 per electron mass.
The relaxation and the bands in r²SCAN+rVV10 took 1478 s on 16 CPU cores (Intel(R) Xeon(R) Processor).
In our DFT code, on that code's own k-mesh, r²SCAN without rVV10 gives a gap of 1.37 eV and the hybrid with 35.5% exact exchange 4.50 eV. That share is 1/ε∞, with ε∞ = 2.82 from r²SCAN's linear response for F1-1, since this one's own ε∞ wasn't calculated. Adding the shift gives 4.50 eV.
The bands nearest the valence top, in eV from it:
Γ: -1.35 -0.85 -0.82 -0.49 -0.42 -0.29 -0.07 0.00 1.44 1.48 1.57 1.69 4.75 5.61 6.19 6.24
X: -1.49 -1.47 -1.23 -1.18 -0.93 -0.75 -0.66 -0.61 1.40 1.45 1.73 1.75 6.62 7.03 7.25 7.38
Y: -1.35 -0.86 -0.82 -0.49 -0.42 -0.29 -0.07 0.00 1.46 1.46 1.58 1.69 5.03 5.13 6.14 6.51
Z: -0.98 -0.79 -0.62 -0.56 -0.52 -0.50 -0.22 0.00 1.49 1.50 1.58 1.60 5.39 5.65 5.89 6.00
R_2: -1.85 -1.79 -1.22 -1.15 -0.86 -0.75 -0.51 -0.47 1.45 1.55 1.58 1.66 6.80 6.88 6.93 7.52
T_2: -0.98 -0.79 -0.62 -0.56 -0.52 -0.50 -0.22 0.00 1.48 1.51 1.57 1.60 5.52 5.59 5.75 6.04
U_2: -1.84 -1.78 -1.22 -1.15 -0.87 -0.75 -0.51 -0.47 1.48 1.48 1.62 1.66 6.77 6.88 6.94 7.54
V_2: -1.49 -1.46 -1.23 -1.18 -0.94 -0.76 -0.66 -0.61 1.38 1.48 1.71 1.76 6.63 7.00 7.24 7.48
0.5 of the way from Γ to X: -1.46 -1.29 -1.21 -1.10 -1.00 -0.76 -0.46 -0.28 1.39 1.44 1.64 1.68 5.99 6.41 6.93 7.16
0.5 of the way from Y to Γ: -1.35 -0.86 -0.82 -0.49 -0.42 -0.29 -0.07 0.00 1.45 1.47 1.58 1.69 4.83 5.41 6.14 6.41
0.5 of the way from Γ to Z: -1.11 -0.82 -0.80 -0.55 -0.48 -0.27 -0.18 0.00 1.47 1.49 1.57 1.66 4.98 5.68 6.00 6.24
0.5 of the way from R_2 to Γ: -1.46 -1.38 -1.28 -1.13 -0.87 -0.73 -0.43 -0.28 1.40 1.47 1.60 1.62 6.08 6.45 6.92 7.13
0.5 of the way from Γ to T_2: -1.11 -0.82 -0.80 -0.55 -0.48 -0.27 -0.18 0.00 1.46 1.49 1.57 1.66 5.00 5.63 6.09 6.18
0.5 of the way from U_2 to Γ: -1.46 -1.38 -1.28 -1.13 -0.87 -0.73 -0.43 -0.28 1.43 1.44 1.60 1.63 6.06 6.50 6.87 7.11
0.5 of the way from Γ to V_2: -1.46 -1.29 -1.21 -1.10 -1.00 -0.76 -0.46 -0.28 1.39 1.43 1.64 1.68 5.99 6.41 6.90 7.18
The density of states per eV and atom, smeared by 0.1 eV, against the energy in eV from the valence top. An orbital's share counts only what lies in the atoms' spheres. Energies with no states are left out. Columns: total, N p, O p.
-5.6: 0.12 0.00 0.08
-5.4: 0.51 0.01 0.35
-5.2: 0.55 0.01 0.38
-5.0: 0.56 0.00 0.39
-4.8: 0.49 0.00 0.35
-4.6: 0.58 0.00 0.42
-4.4: 0.70 0.00 0.53
-4.2: 0.81 0.00 0.62
-4.0: 0.78 0.00 0.61
-3.8: 0.22 0.00 0.17
-3.6: 0.01 0.00 0.01
-3.2: 0.15 0.00 0.09
-3.0: 0.65 0.00 0.45
-2.8: 0.68 0.00 0.50
-2.6: 0.57 0.00 0.41
-2.4: 0.18 0.00 0.12
-2.2: 0.08 0.00 0.05
-2.0: 0.20 0.00 0.12
-1.8: 0.12 0.00 0.08
-1.6: 0.20 0.00 0.12
-1.4: 0.40 0.00 0.26
-1.2: 0.28 0.00 0.19
-1.0: 0.31 0.00 0.21
-0.8: 0.42 0.00 0.29
-0.6: 0.45 0.00 0.31
-0.4: 0.40 0.00 0.28
-0.2: 0.17 0.00 0.12
0.0: 0.06 0.00 0.05
1.2: 0.03 0.01 0.01
1.4: 0.50 0.17 0.20
1.6: 0.63 0.22 0.27
1.8: 0.17 0.06 0.07
4.8: 0.01 0.00 0.00
5.0: 0.02 0.00 0.00
5.2: 0.04 0.00 0.00
5.4: 0.05 0.00 0.01
5.6: 0.06 0.00 0.01
5.8: 0.06 0.00 0.01
6.0: 0.08 0.00 0.01
6.2: 0.13 0.00 0.02
6.4: 0.15 0.00 0.03
6.6: 0.18 0.00 0.04
6.8: 0.22 0.01 0.04
7.0: 0.24 0.00 0.05
7.2: 0.20 0.00 0.04
7.4: 0.23 0.01 0.05
7.6: 0.31 0.01 0.07
7.8: 0.29 0.01 0.06
8.0: 0.30 0.01 0.05
8.2: 0.28 0.01 0.04
8.4: 0.21 0.01 0.03
8.6: 0.26 0.01 0.04
8.8: 0.31 0.02 0.04
9.0: 0.32 0.02 0.04
9.2: 0.32 0.02 0.04
9.4: 0.26 0.02 0.04
9.6: 0.21 0.01 0.03
9.8: 0.17 0.01 0.03
10.0: 0.25 0.02 0.04
10.2: 0.33 0.02 0.06
10.4: 0.33 0.02 0.05
10.6: 0.35 0.02 0.05
10.8: 0.36 0.02 0.06
11.0: 0.32 0.02 0.05
11.2: 0.33 0.02 0.05
11.4: 0.35 0.03 0.06
11.6: 0.36 0.04 0.06
11.8: 0.44 0.04 0.08
12.0: 0.37 0.03 0.06
12.2: 0.34 0.03 0.06
12.4: 0.38 0.03 0.07

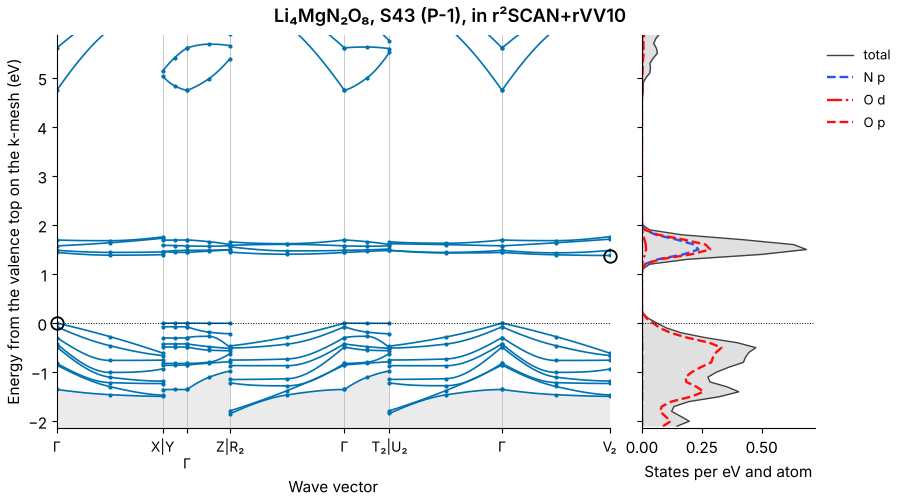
Bands and density of states of S43, in its cell of 30 atoms. The gap is 1.38 eV and indirect. The valence top lies at Γ with most weight on O p, and the conduction bottom at V₂ with most on N p. Dots are calculated levels and lines join them in order of energy; only 16 bands round the valence top were kept, and any others lie in the grey areas. Rings mark the band edges.

S45, an ordered state, has 30 atoms in the cell that was calculated.
Its relaxation, from the learned potential's structure, with the volume in Å³/atom, the pressure in GPa, the largest force in eV/Å and the energy in meV/atom above the last step's:
9.946 +0.57 0.359 +0.50
9.749 +1.62 0.352 +1.09
9.928 -0.15 0.083 +0.14
9.922 -0.42 0.220 +0.43
9.924 -0.14 0.063 +0.07
9.920 -0.07 0.066 +0.10
9.929 -0.11 0.028 0.00
Relaxed:
P1; a 3.009, b 7.244, c 14.105, α 104.3, β 90.4, γ 90.3
Li 0.170 0.319 0.438
Li 0.178 0.786 0.637
Li 0.667 0.434 0.567
Li 0.861 0.240 0.057
Li 0.163 0.637 0.283
Li 0.687 0.108 0.720
Li 0.652 0.968 0.368
Li 0.114 0.658 0.944
Mg 0.168 0.046 0.525
Mg 0.662 0.705 0.479
N 0.588 0.522 0.768
N 0.692 0.654 0.106
N 0.182 0.049 0.886
N 0.372 0.232 0.235
O 0.606 0.519 0.857
O 0.162 0.565 0.527
O 0.888 0.514 0.052
O 0.670 0.188 0.477
O 0.660 0.667 0.196
O 0.009 0.916 0.914
O 0.226 0.368 0.302
O 0.466 0.666 0.744
O 0.338 0.191 0.948
O 0.672 0.937 0.599
O 0.370 0.249 0.149
O 0.157 0.814 0.402
O 0.512 0.086 0.254
O 0.698 0.375 0.704
O 0.538 0.778 0.068
O 0.191 0.047 0.797
Li has 4 or 5 O at 1.84–2.16 Å; Mg has 5 O at 2.02–2.12 Å; N has 3 O at 1.22–1.27 Å.
By those neighbours, the Li polyhedra share corners and edges with one another and form chains and sheets; the Mg polyhedra share edges with one another and form chains; no two N share an anion. All the bonds between cations and anions together form a three-dimensional network.

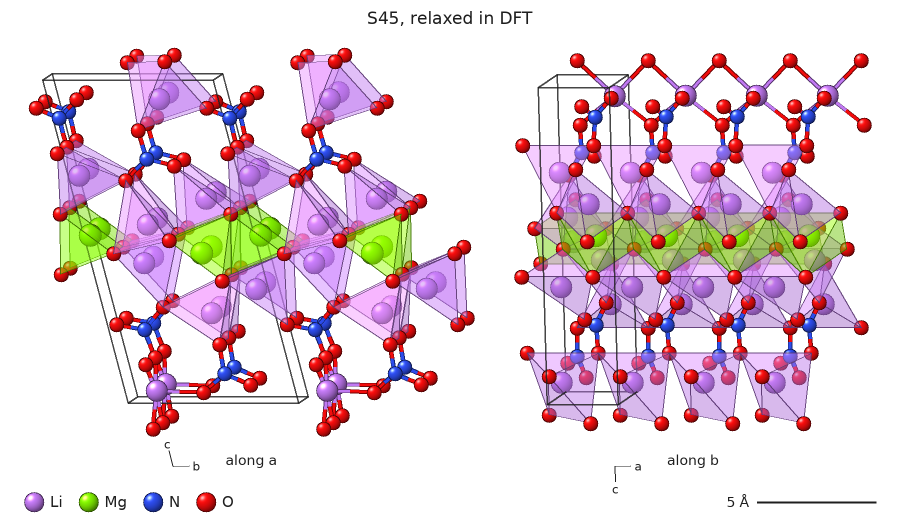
S45, relaxed in DFT, seen along a (left) and along b (right), with its conventional cell outlined. Polyhedra are drawn round Li and Mg where four to nine neighbours enclose it.

Volume 9.93 Å³/atom. Energy +13.0 meV/atom above DFT's lowest, where the learned potential had +8.8 above its own lowest of these.
On the final k-mesh, 8×4×2, the largest force is 0.029 eV/Å.
The gap is 1.60 eV, and the smallest direct one 1.76 eV.
The valence top lies at Z, and is 97% O p. Its inverse masses along x, y and z are 1.17, 0.07 and 0.00 per electron mass.
The conduction bottom lies at X, and is 47% N p, 47% O p and 4% O d. Its inverse masses along x, y and z are 0.22, 0.15 and 0.00 per electron mass.
The relaxation and the bands in r²SCAN+rVV10 took 1406 s on 16 CPU cores (AMD EPYC).
In our DFT code, on that code's own k-mesh, r²SCAN without rVV10 gives a gap of 1.61 eV and the hybrid with 35.5% exact exchange 4.79 eV. That share is 1/ε∞, with ε∞ = 2.82 from r²SCAN's linear response for F1-1, since this one's own ε∞ wasn't calculated. Adding the shift gives 4.78 eV.
The bands nearest the valence top, in eV from it:
Γ: -1.35 -0.94 -0.80 -0.44 -0.40 -0.33 -0.02 -0.02 1.75 1.88 2.12 2.24 4.74 5.56 6.00 6.54
X: -1.59 -1.56 -1.37 -1.33 -0.80 -0.74 -0.53 -0.42 1.60 1.74 1.79 1.82 6.58 6.68 7.41 7.53
Y: -1.35 -0.95 -0.80 -0.44 -0.40 -0.33 -0.02 -0.02 1.75 1.88 2.12 2.24 4.93 5.18 6.23 6.63
Z: -1.27 -0.75 -0.56 -0.53 -0.38 -0.34 -0.29 0.00 1.78 1.84 2.10 2.24 5.44 5.48 5.95 6.32
R_2: -1.85 -1.82 -1.38 -1.34 -0.77 -0.73 -0.40 -0.32 1.63 1.68 1.75 1.91 6.38 6.53 7.28 7.67
T_2: -1.27 -0.75 -0.56 -0.53 -0.38 -0.34 -0.29 0.00 1.78 1.84 2.10 2.24 5.44 5.46 6.04 6.31
U_2: -1.85 -1.82 -1.38 -1.34 -0.77 -0.73 -0.40 -0.32 1.64 1.66 1.76 1.90 6.36 6.56 7.31 7.64
V_2: -1.59 -1.56 -1.37 -1.33 -0.80 -0.74 -0.53 -0.42 1.60 1.74 1.78 1.82 6.59 6.68 7.33 7.62
0.5 of the way from Γ to X: -1.52 -1.49 -1.20 -1.17 -0.93 -0.74 -0.37 -0.20 1.71 1.77 1.93 1.98 5.92 6.31 7.03 7.48
0.5 of the way from Y to Γ: -1.35 -0.95 -0.80 -0.44 -0.40 -0.33 -0.02 -0.02 1.75 1.88 2.12 2.24 4.81 5.38 6.14 6.58
0.5 of the way from Γ to Z: -1.28 -0.78 -0.72 -0.50 -0.46 -0.30 -0.11 -0.01 1.76 1.86 2.11 2.24 5.00 5.53 6.14 6.36
0.5 of the way from R_2 to Γ: -1.50 -1.47 -1.41 -1.18 -0.92 -0.56 -0.36 -0.23 1.68 1.77 1.96 2.00 6.03 6.32 6.89 7.22
0.5 of the way from Γ to T_2: -1.28 -0.78 -0.72 -0.50 -0.46 -0.30 -0.11 -0.01 1.76 1.86 2.11 2.24 4.99 5.59 6.02 6.39
0.5 of the way from U_2 to Γ: -1.50 -1.47 -1.41 -1.18 -0.92 -0.56 -0.36 -0.23 1.68 1.77 1.96 2.00 6.01 6.35 6.88 7.22
0.5 of the way from Γ to V_2: -1.52 -1.49 -1.20 -1.17 -0.93 -0.74 -0.37 -0.20 1.71 1.77 1.93 1.98 5.97 6.21 7.12 7.48
The density of states per eV and atom, smeared by 0.1 eV, against the energy in eV from the valence top. An orbital's share counts only what lies in the atoms' spheres. Energies with no states are left out. Columns: total, N p, O p.
-5.4: 0.02 0.00 0.01
-5.2: 0.22 0.00 0.15
-5.0: 0.32 0.00 0.22
-4.8: 0.51 0.00 0.35
-4.6: 0.59 0.00 0.42
-4.4: 0.54 0.00 0.39
-4.2: 0.65 0.00 0.48
-4.0: 0.75 0.00 0.57
-3.8: 0.82 0.00 0.63
-3.6: 0.64 0.00 0.50
-3.4: 0.26 0.00 0.20
-3.2: 0.20 0.00 0.12
-3.0: 0.23 0.00 0.12
-2.8: 0.21 0.00 0.13
-2.6: 0.55 0.00 0.38
-2.4: 0.66 0.00 0.50
-2.2: 0.52 0.00 0.39
-2.0: 0.18 0.00 0.12
-1.8: 0.15 0.00 0.10
-1.6: 0.33 0.00 0.21
-1.4: 0.36 0.00 0.23
-1.2: 0.23 0.00 0.15
-1.0: 0.22 0.00 0.15
-0.8: 0.35 0.00 0.24
-0.6: 0.30 0.00 0.21
-0.4: 0.49 0.00 0.35
-0.2: 0.25 0.00 0.18
0.0: 0.10 0.00 0.07
0.2: 0.01 0.00 0.00
1.4: 0.01 0.00 0.00
1.6: 0.26 0.09 0.10
1.8: 0.58 0.20 0.23
2.0: 0.32 0.11 0.14
2.2: 0.14 0.05 0.06
2.4: 0.01 0.00 0.01
4.8: 0.01 0.00 0.00
5.0: 0.02 0.00 0.00
5.2: 0.03 0.00 0.00
5.4: 0.07 0.00 0.01
5.6: 0.05 0.00 0.01
5.8: 0.07 0.00 0.01
6.0: 0.08 0.00 0.01
6.2: 0.14 0.00 0.02
6.4: 0.20 0.00 0.03
6.6: 0.18 0.00 0.03
6.8: 0.11 0.00 0.02
7.0: 0.11 0.00 0.02
7.2: 0.20 0.00 0.04
7.4: 0.25 0.00 0.05
7.6: 0.27 0.01 0.05
7.8: 0.23 0.00 0.05
8.0: 0.24 0.00 0.05
8.2: 0.19 0.00 0.03
8.4: 0.27 0.01 0.05
8.6: 0.34 0.01 0.06
8.8: 0.36 0.01 0.06
9.0: 0.32 0.01 0.05
9.2: 0.25 0.01 0.04
9.4: 0.25 0.01 0.04
9.6: 0.30 0.02 0.05
9.8: 0.26 0.01 0.04
10.0: 0.29 0.01 0.05
10.2: 0.33 0.02 0.05
10.4: 0.31 0.02 0.05
10.6: 0.32 0.02 0.05
10.8: 0.32 0.03 0.05
11.0: 0.29 0.02 0.04
11.2: 0.32 0.02 0.05
11.4: 0.31 0.03 0.05
11.6: 0.33 0.03 0.05
11.8: 0.36 0.04 0.06
12.0: 0.36 0.04 0.06
12.2: 0.37 0.05 0.06
12.4: 0.35 0.04 0.06
12.6: 0.38 0.04 0.07

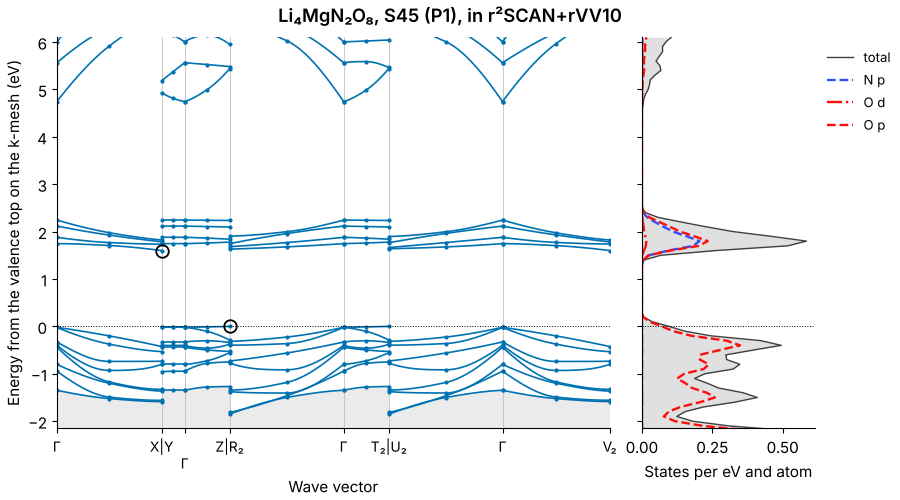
Bands and density of states of S45, in its cell of 30 atoms. The gap is 1.60 eV and indirect. The valence top lies at Z with most weight on O p, and the conduction bottom at X with most on N p. Dots are calculated levels and lines join them in order of energy; only 16 bands round the valence top were kept, and any others lie in the grey areas. Rings mark the band edges.

S47, an ordered state, has 30 atoms in the cell that was calculated.
Its relaxation, from the learned potential's structure, with the volume in Å³/atom, the pressure in GPa, the largest force in eV/Å and the energy in meV/atom above the last step's:
9.890 +0.58 0.435 +0.73
9.694 +1.41 0.351 +1.18
9.839 -0.08 0.130 +0.22
9.816 -0.41 0.243 +0.48
9.848 -0.18 0.112 +0.04
9.816 +0.04 0.067 +0.04
9.828 -0.08 0.016 0.00
Relaxed:
P1; a 3.010, b 7.306, c 13.876, α 104.8, β 90.1, γ 91.4
Li 0.004 0.888 0.564
Li 0.001 0.161 0.364
Li 0.489 0.886 0.435
Li 0.599 0.192 0.952
Li 0.010 0.359 0.717
Li 0.508 0.383 0.275
Li 0.523 0.609 0.635
Li 0.611 0.738 0.064
Mg 0.007 0.532 0.471
Mg 0.501 0.240 0.524
N 0.176 0.714 0.238
N 0.498 0.552 0.894
N 0.976 0.148 0.113
N 0.004 0.000 0.770
O 0.107 0.693 0.146
O 0.993 0.051 0.476
O 0.652 0.472 0.956
O 0.506 0.719 0.521
O 0.510 0.471 0.802
O 0.772 0.004 0.064
O 0.083 0.076 0.699
O 0.382 0.855 0.287
O 0.129 0.266 0.070
O 0.508 0.343 0.399
O 0.080 0.097 0.858
O 0.007 0.423 0.598
O 0.854 0.837 0.753
O 0.037 0.588 0.279
O 0.342 0.711 0.924
O 0.022 0.180 0.206
Li has 4 or 5 O at 1.82–2.24 Å (uncounted ones from 2.21); Mg has 5 O at 2.01–2.14 Å; N has 3 O at 1.23–1.27 Å.
By those neighbours, the Li polyhedra share corners and edges with one another and form chains and sheets; the Mg polyhedra share edges with one another and form chains; no two N share an anion. All the bonds between cations and anions together form a three-dimensional network.

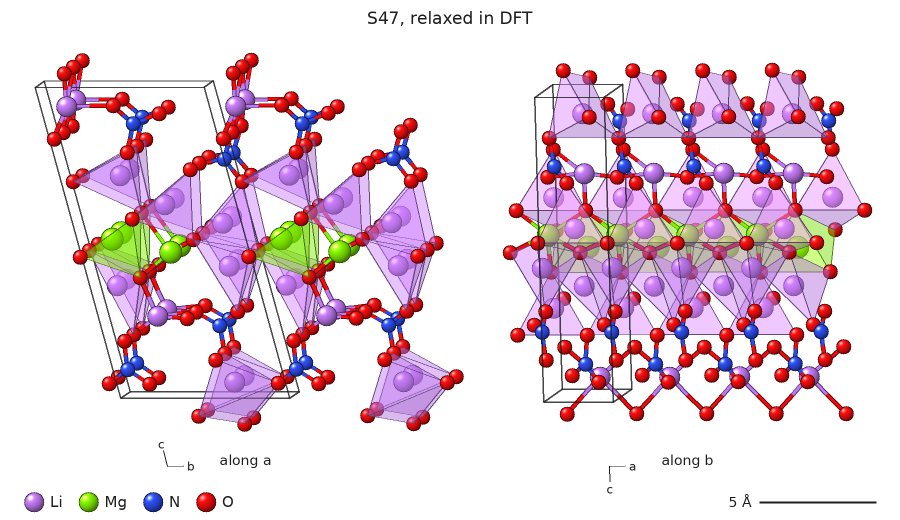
S47, relaxed in DFT, seen along a (left) and along b (right), with its conventional cell outlined. Polyhedra are drawn round Li and Mg where four to nine neighbours enclose it.

Volume 9.83 Å³/atom. Energy +12.5 meV/atom above DFT's lowest, where the learned potential had +9.1 above its own lowest of these.
On the final k-mesh, 8×4×2, the largest force is 0.018 eV/Å.
The gap is 1.53 eV, and the smallest direct one 1.55 eV.
The valence top lies at Γ, and is 96% O p. Its inverse masses along x, y and z are 0.40, 0.33 and 0.00 per electron mass.
The conduction bottom lies at 0.5 of the way from Γ to X, and is 50% O p, 45% N p and 3% O d. Its inverse masses along x, y and z are 0.03, 0.15 and 0.02 per electron mass.
The relaxation and the bands in r²SCAN+rVV10 took 1909 s on 16 CPU cores (Intel(R) Xeon(R) Processor).
In our DFT code, on that code's own k-mesh, r²SCAN without rVV10 gives a gap of 1.51 eV and the hybrid with 35.5% exact exchange 4.66 eV. That share is 1/ε∞, with ε∞ = 2.82 from r²SCAN's linear response for F1-1, since this one's own ε∞ wasn't calculated. Adding the shift gives 4.67 eV.
The bands nearest the valence top, in eV from it:
Γ: -1.34 -0.95 -0.81 -0.44 -0.41 -0.32 -0.04 0.00 1.55 1.79 2.02 2.24 4.83 5.60 6.19 6.64
X: -1.56 -1.52 -1.33 -1.29 -0.86 -0.71 -0.57 -0.51 1.53 1.71 1.74 1.94 6.69 6.86 7.39 7.53
Y: -1.34 -0.95 -0.81 -0.44 -0.41 -0.32 -0.04 0.00 1.55 1.79 2.02 2.24 5.09 5.17 6.45 6.61
Z: -1.18 -0.76 -0.56 -0.55 -0.41 -0.37 -0.26 -0.01 1.61 1.72 2.01 2.23 5.51 5.74 6.04 6.32
R_2: -1.84 -1.81 -1.36 -1.26 -0.83 -0.72 -0.44 -0.34 1.62 1.64 1.75 1.90 6.52 6.83 7.40 7.54
T_2: -1.18 -0.76 -0.56 -0.55 -0.41 -0.37 -0.26 -0.01 1.61 1.72 2.01 2.23 5.50 5.80 5.99 6.24
U_2: -1.83 -1.81 -1.36 -1.26 -0.83 -0.73 -0.44 -0.34 1.62 1.64 1.74 1.91 6.50 6.88 7.42 7.44
V_2: -1.56 -1.52 -1.33 -1.28 -0.86 -0.71 -0.58 -0.50 1.54 1.71 1.74 1.93 6.69 6.89 7.41 7.51
0.5 of the way from Γ to X: -1.50 -1.43 -1.20 -1.14 -0.95 -0.77 -0.39 -0.20 1.53 1.73 1.93 1.99 6.02 6.48 7.16 7.49
0.5 of the way from Y to Γ: -1.34 -0.95 -0.81 -0.44 -0.41 -0.32 -0.04 0.00 1.55 1.79 2.02 2.24 4.91 5.42 6.33 6.63
0.5 of the way from Γ to Z: -1.21 -0.80 -0.76 -0.50 -0.46 -0.29 -0.11 -0.01 1.57 1.76 2.02 2.23 5.08 5.67 6.21 6.45
0.5 of the way from R_2 to Γ: -1.48 -1.43 -1.39 -1.16 -0.91 -0.64 -0.36 -0.21 1.55 1.69 1.92 1.99 6.11 6.53 7.10 7.29
0.5 of the way from Γ to T_2: -1.21 -0.80 -0.76 -0.50 -0.46 -0.29 -0.11 -0.01 1.57 1.76 2.02 2.23 5.09 5.65 6.28 6.39
0.5 of the way from U_2 to Γ: -1.48 -1.44 -1.39 -1.16 -0.91 -0.64 -0.36 -0.21 1.56 1.68 1.92 1.99 6.13 6.49 7.12 7.32
0.5 of the way from Γ to V_2: -1.50 -1.43 -1.20 -1.14 -0.95 -0.77 -0.39 -0.20 1.53 1.72 1.93 1.99 6.05 6.39 7.24 7.50
The density of states per eV and atom, smeared by 0.1 eV, against the energy in eV from the valence top. An orbital's share counts only what lies in the atoms' spheres. Energies with no states are left out. Columns: total, N p, O p.
-5.4: 0.02 0.00 0.02
-5.2: 0.37 0.00 0.25
-5.0: 0.50 0.00 0.34
-4.8: 0.43 0.00 0.30
-4.6: 0.57 0.00 0.41
-4.4: 0.66 0.00 0.48
-4.2: 0.64 0.00 0.48
-4.0: 0.71 0.00 0.54
-3.8: 0.71 0.00 0.55
-3.6: 0.49 0.00 0.38
-3.4: 0.21 0.00 0.16
-3.2: 0.20 0.00 0.12
-3.0: 0.28 0.00 0.16
-2.8: 0.40 0.00 0.28
-2.6: 0.57 0.00 0.41
-2.4: 0.55 0.00 0.41
-2.2: 0.37 0.00 0.27
-2.0: 0.19 0.00 0.12
-1.8: 0.13 0.00 0.08
-1.6: 0.29 0.00 0.18
-1.4: 0.39 0.00 0.25
-1.2: 0.25 0.00 0.17
-1.0: 0.25 0.00 0.17
-0.8: 0.36 0.00 0.25
-0.6: 0.33 0.00 0.23
-0.4: 0.48 0.00 0.34
-0.2: 0.22 0.00 0.16
0.0: 0.09 0.00 0.07
0.2: 0.01 0.00 0.00
1.4: 0.08 0.03 0.03
1.6: 0.41 0.14 0.17
1.8: 0.39 0.13 0.16
2.0: 0.33 0.11 0.14
2.2: 0.11 0.04 0.05
2.4: 0.01 0.00 0.01
5.0: 0.01 0.00 0.00
5.2: 0.03 0.00 0.00
5.4: 0.05 0.00 0.01
5.6: 0.05 0.00 0.01
5.8: 0.06 0.00 0.01
6.0: 0.07 0.00 0.01
6.2: 0.10 0.00 0.02
6.4: 0.14 0.00 0.02
6.6: 0.21 0.00 0.03
6.8: 0.20 0.00 0.04
7.0: 0.13 0.00 0.02
7.2: 0.17 0.00 0.04
7.4: 0.34 0.01 0.07
7.6: 0.26 0.00 0.05
7.8: 0.22 0.01 0.04
8.0: 0.22 0.01 0.04
8.2: 0.22 0.01 0.04
8.4: 0.30 0.01 0.05
8.6: 0.35 0.01 0.07
8.8: 0.30 0.01 0.06
9.0: 0.26 0.01 0.04
9.2: 0.35 0.02 0.05
9.4: 0.29 0.02 0.04
9.6: 0.23 0.01 0.04
9.8: 0.23 0.01 0.03
10.0: 0.25 0.01 0.04
10.2: 0.30 0.01 0.05
10.4: 0.29 0.02 0.04
10.6: 0.30 0.02 0.05
10.8: 0.33 0.03 0.05
11.0: 0.34 0.03 0.05
11.2: 0.33 0.03 0.05
11.4: 0.32 0.03 0.05
11.6: 0.35 0.03 0.05
11.8: 0.39 0.04 0.06
12.0: 0.36 0.04 0.06
12.2: 0.34 0.03 0.06
12.4: 0.33 0.03 0.06
12.6: 0.37 0.04 0.06

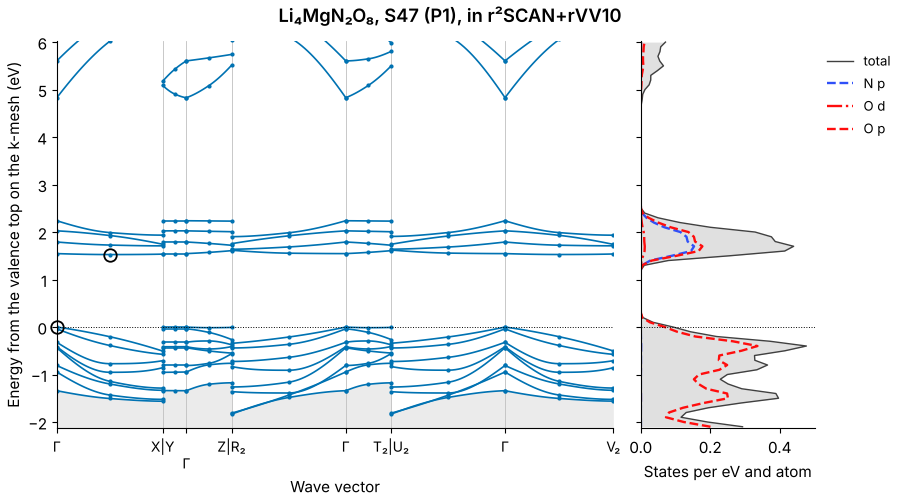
Bands and density of states of S47, in its cell of 30 atoms. The gap is 1.53 eV and indirect. The valence top lies at Γ with most weight on O p, and the conduction bottom between Γ and X with most on O p. Dots are calculated levels and lines join them in order of energy; only 16 bands round the valence top were kept, and any others lie in the grey areas. Rings mark the band edges.

S51, an ordered state, has 30 atoms in the cell that was calculated.
Its relaxation, from the learned potential's structure, with the volume in Å³/atom, the pressure in GPa, the largest force in eV/Å and the energy in meV/atom above the last step's:
9.853 +0.57 0.428 +0.83
9.657 +1.46 0.421 +0.94
9.757 +0.04 0.060 +0.14
9.744 -0.59 0.337 +0.80
9.772 -0.12 0.058 +0.02
9.766 -0.02 0.043 +0.06
9.766 -0.06 0.026 0.00
Relaxed:
P1; a 3.004, b 7.411, c 13.440, α 78.6, β 87.5, γ 88.4
Li 0.196 0.154 0.565
Li 0.219 0.850 0.367
Li 0.700 0.128 0.437
Li 0.882 0.790 0.947
Li 0.135 0.655 0.724
Li 0.746 0.627 0.272
Li 0.674 0.434 0.631
Li 0.925 0.252 0.056
Mg 0.209 0.495 0.468
Mg 0.686 0.788 0.530
N 0.433 0.294 0.234
N 0.704 0.420 0.887
N 0.224 0.846 0.110
N 0.434 0.967 0.761
O 0.397 0.305 0.140
O 0.192 0.970 0.482
O 0.886 0.515 0.941
O 0.704 0.313 0.517
O 0.653 0.485 0.794
O 0.023 0.983 0.063
O 0.631 0.869 0.705
O 0.618 0.159 0.286
O 0.368 0.725 0.062
O 0.722 0.677 0.399
O 0.395 0.900 0.855
O 0.175 0.605 0.598
O 0.278 0.119 0.725
O 0.282 0.425 0.274
O 0.583 0.262 0.926
O 0.274 0.822 0.203
Li has 4 to 6 O at 1.81–2.37 Å (uncounted ones from 2.17); Mg has 5 O at 2.02–2.14 Å; N has 3 O at 1.22–1.27 Å.
By those neighbours, the Li polyhedra share corners and edges with one another and form chains and sheets; the Mg polyhedra share edges with one another and form chains; no two N share an anion. All the bonds between cations and anions together form a three-dimensional network.

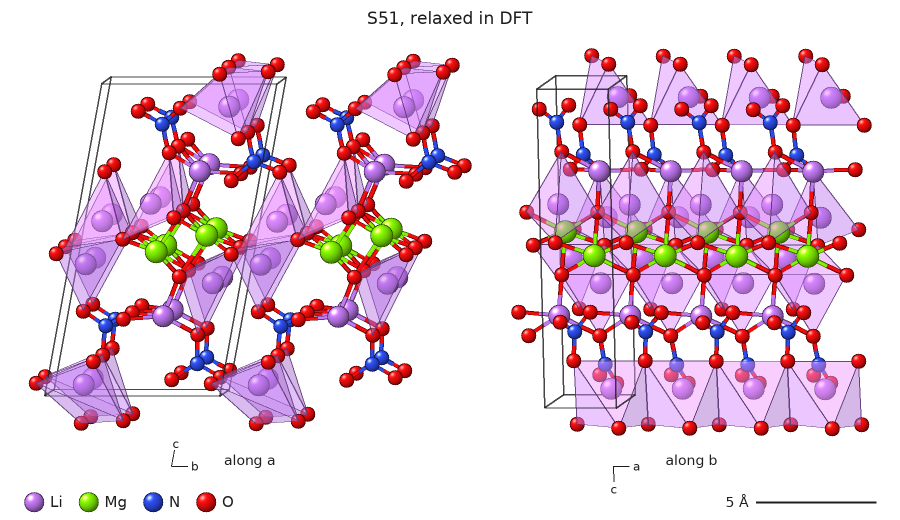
S51, relaxed in DFT, seen along a (left) and along b (right), with its conventional cell outlined. Polyhedra are drawn round Li where four to nine neighbours enclose it.

Volume 9.77 Å³/atom. Energy +12.1 meV/atom above DFT's lowest, where the learned potential had +9.3 above its own lowest of these.
On the final k-mesh, 8×3×2, the largest force is 0.025 eV/Å.
The gap is 1.38 eV, and the smallest direct one 1.46 eV.
The valence top lies at Γ, and is 96% O p. Its inverse masses along x, y and z are 1.23, 0.03 and 0.00 per electron mass.
The conduction bottom lies at Y, and is 49% N p, 46% O p and 4% O d. Its inverse masses along x, y and z are 0.05, 0.26 and 0.09 per electron mass.
The relaxation and the bands in r²SCAN+rVV10 took 1162 s on 16 CPU cores (AMD EPYC).
In our DFT code, on that code's own k-mesh, r²SCAN without rVV10 gives a gap of 1.38 eV and the hybrid with 35.5% exact exchange 4.52 eV. That share is 1/ε∞, with ε∞ = 2.82 from r²SCAN's linear response for F1-1, since this one's own ε∞ wasn't calculated. Adding the shift gives 4.52 eV.
The bands nearest the valence top, in eV from it:
Γ: -1.38 -0.94 -0.84 -0.47 -0.46 -0.31 -0.05 0.00 1.46 1.64 1.67 1.80 4.78 5.55 6.18 6.75
X: -1.10 -0.80 -0.59 -0.57 -0.52 -0.43 -0.25 0.00 1.51 1.60 1.68 1.73 5.52 5.69 6.04 6.13
Y: -1.53 -1.52 -1.30 -1.27 -0.91 -0.73 -0.66 -0.59 1.38 1.51 1.58 1.82 6.83 6.96 7.22 7.52
Z: -1.38 -0.95 -0.84 -0.47 -0.46 -0.31 -0.05 0.00 1.46 1.64 1.66 1.80 5.01 5.16 6.46 6.60
R: -1.86 -1.82 -1.32 -1.25 -0.84 -0.74 -0.48 -0.45 1.46 1.53 1.60 1.67 6.77 6.87 7.26 7.29
T: -1.53 -1.52 -1.30 -1.27 -0.91 -0.73 -0.66 -0.59 1.39 1.47 1.63 1.79 6.83 6.98 7.24 7.51
U: -1.10 -0.80 -0.59 -0.57 -0.52 -0.43 -0.25 0.00 1.51 1.61 1.68 1.73 5.54 5.76 5.90 6.11
V: -1.86 -1.82 -1.32 -1.25 -0.84 -0.74 -0.48 -0.44 1.48 1.51 1.59 1.68 6.72 6.90 7.22 7.37
0.5 of the way from Γ to X: -1.17 -0.84 -0.82 -0.53 -0.50 -0.29 -0.15 0.00 1.48 1.64 1.66 1.77 5.03 5.67 6.19 6.45
0.5 of the way from Y to Γ: -1.47 -1.40 -1.22 -1.13 -0.99 -0.81 -0.44 -0.24 1.41 1.53 1.60 1.78 6.04 6.55 7.08 7.37
0.5 of the way from Γ to Z: -1.38 -0.94 -0.84 -0.47 -0.46 -0.31 -0.05 0.00 1.46 1.64 1.66 1.80 4.85 5.39 6.32 6.68
0.5 of the way from R to Γ: -1.48 -1.40 -1.36 -1.16 -0.91 -0.72 -0.40 -0.25 1.44 1.54 1.58 1.75 6.14 6.62 7.00 7.16
0.5 of the way from Γ to T: -1.47 -1.40 -1.22 -1.13 -0.99 -0.82 -0.44 -0.24 1.41 1.52 1.61 1.78 6.07 6.48 7.13 7.37
0.5 of the way from U to Γ: -1.17 -0.84 -0.82 -0.53 -0.50 -0.29 -0.15 0.00 1.48 1.64 1.66 1.77 5.04 5.62 6.21 6.46
0.5 of the way from Γ to V: -1.48 -1.41 -1.36 -1.16 -0.91 -0.72 -0.40 -0.25 1.44 1.54 1.57 1.75 6.18 6.55 7.03 7.17
The density of states per eV and atom, smeared by 0.1 eV, against the energy in eV from the valence top. An orbital's share counts only what lies in the atoms' spheres. Energies with no states are left out. Columns: total, N p, O p.
-5.6: 0.03 0.00 0.02
-5.4: 0.31 0.00 0.21
-5.2: 0.53 0.00 0.36
-5.0: 0.42 0.00 0.29
-4.8: 0.49 0.00 0.35
-4.6: 0.64 0.00 0.46
-4.4: 0.69 0.00 0.51
-4.2: 0.91 0.00 0.69
-4.0: 0.80 0.00 0.62
-3.8: 0.42 0.00 0.32
-3.6: 0.09 0.00 0.07
-3.4: 0.02 0.00 0.01
-3.2: 0.16 0.00 0.09
-3.0: 0.47 0.00 0.31
-2.8: 0.61 0.00 0.44
-2.6: 0.67 0.00 0.49
-2.4: 0.31 0.00 0.23
-2.2: 0.13 0.00 0.08
-2.0: 0.18 0.00 0.11
-1.8: 0.13 0.00 0.08
-1.6: 0.24 0.00 0.15
-1.4: 0.42 0.00 0.27
-1.2: 0.26 0.00 0.17
-1.0: 0.29 0.00 0.19
-0.8: 0.39 0.00 0.27
-0.6: 0.38 0.00 0.27
-0.4: 0.41 0.00 0.29
-0.2: 0.18 0.00 0.13
0.0: 0.07 0.00 0.06
0.2: 0.01 0.00 0.00
1.2: 0.02 0.01 0.01
1.4: 0.36 0.13 0.14
1.6: 0.65 0.22 0.27
1.8: 0.29 0.10 0.13
2.0: 0.01 0.01 0.01
4.8: 0.01 0.00 0.00
5.0: 0.01 0.00 0.00
5.2: 0.04 0.00 0.00
5.4: 0.04 0.00 0.00
5.6: 0.07 0.00 0.01
5.8: 0.04 0.00 0.01
6.0: 0.06 0.00 0.01
6.2: 0.09 0.00 0.01
6.4: 0.13 0.00 0.02
6.6: 0.20 0.00 0.04
6.8: 0.24 0.00 0.05
7.0: 0.22 0.00 0.05
7.2: 0.28 0.00 0.06
7.4: 0.26 0.01 0.06
7.6: 0.24 0.01 0.04
7.8: 0.24 0.01 0.04
8.0: 0.28 0.01 0.05
8.2: 0.29 0.01 0.05
8.4: 0.28 0.01 0.05
8.6: 0.24 0.01 0.04
8.8: 0.30 0.01 0.05
9.0: 0.31 0.02 0.05
9.2: 0.31 0.02 0.05
9.4: 0.24 0.02 0.04
9.6: 0.27 0.02 0.04
9.8: 0.22 0.01 0.03
10.0: 0.25 0.02 0.04
10.2: 0.29 0.02 0.04
10.4: 0.28 0.02 0.04
10.6: 0.30 0.02 0.05
10.8: 0.33 0.02 0.05
11.0: 0.32 0.02 0.05
11.2: 0.38 0.03 0.06
11.4: 0.38 0.03 0.06
11.6: 0.32 0.02 0.05
11.8: 0.35 0.03 0.06
12.0: 0.43 0.04 0.07
12.2: 0.42 0.04 0.07
12.4: 0.36 0.03 0.06
12.6: 0.38 0.03 0.07

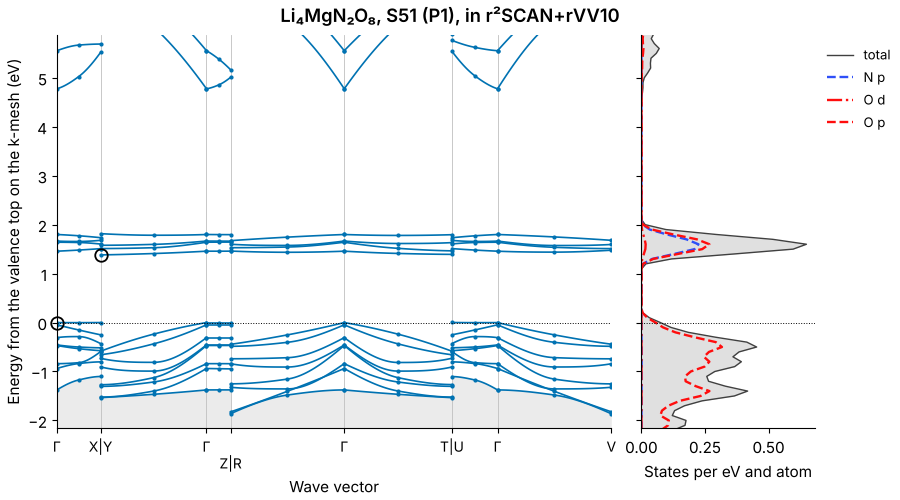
Bands and density of states of S51, in its cell of 30 atoms. The gap is 1.38 eV and indirect. The valence top lies at Γ with most weight on O p, and the conduction bottom at Y with most on N p. Dots are calculated levels and lines join them in order of energy; only 16 bands round the valence top were kept, and any others lie in the grey areas. Rings mark the band edges.

S53, an ordered state, has 30 atoms in the cell that was calculated.
Relaxed:
P21; a 7.509, b 3.004, c 13.323, α 90.0, β 101.3, γ 90.0
Li 2a 0.486 0.754 0.064
Li 2a 0.796 0.773 0.869
Li 2a 0.562 0.816 0.411
Li 2a 0.992 0.773 0.229
Mg 2a 0.146 0.770 0.967
N 2a 0.327 0.899 0.736
N 2a 0.215 0.371 0.383
O 2a 0.300 0.811 0.642
O 2a 0.671 0.762 0.982
O 2a 0.101 0.565 0.420
O 2a 0.184 0.248 0.291
O 2a 0.627 0.791 0.564
O 2a 0.789 0.282 0.213
O 2a 0.466 0.105 0.777
O 2a 0.964 0.273 0.901
Li has 4 or 5 O at 1.82–2.19 Å; Mg has 5 O at 2.04–2.11 Å; N has 3 O at 1.22–1.28 Å.
By those neighbours, the Li polyhedra share corners and edges with one another and form chains; the Mg polyhedra share edges with one another and form chains; no two N share an anion. All the bonds between cations and anions together form a three-dimensional network.
Volume 9.82 Å³/atom. Energy +13.7 meV/atom above DFT's lowest, where the learned potential had +9.5 above its own lowest of these.
On the final k-mesh, 8×3×2, the largest force is 0.034 eV/Å.
The gap is 1.40 eV, and the smallest direct one 1.45 eV.
The valence top lies at Γ, and is 97% O p. Its inverse masses along x, y and z are 0.01, 1.73 and 0.00 per electron mass.
The conduction bottom lies at 0.5 of the way from D to B, and is 50% O p, 46% N p and 3% O d. Its inverse masses along x, y and z are 0.12, 0.07 and 0.13 per electron mass.
The relaxation and the bands in r²SCAN+rVV10 took 1203 s on 16 CPU cores (AMD EPYC).
In our DFT code, on that code's own k-mesh, r²SCAN without rVV10 gives a gap of 1.39 eV and the hybrid with 35.5% exact exchange 4.50 eV. That share is 1/ε∞, with ε∞ = 2.82 from r²SCAN's linear response for F1-1, since this one's own ε∞ wasn't calculated. Adding the shift gives 4.51 eV.

S539, an ordered state, has 60 atoms in the cell that was calculated.
Relaxed:
P212121; a 5.259, b 6.000, c 21.066, α 90.0, β 90.0, γ 90.0
Li 4a 0.339 0.411 0.789
Li 4a 0.648 0.496 0.509
Li 4a 0.694 0.340 0.289
Li 4a 0.850 0.591 0.205
Mg 4a 0.156 0.668 0.708
N 4a 0.608 0.211 0.089
N 4a 0.396 0.256 0.584
O 4a 0.745 0.351 0.382
O 4a 0.120 0.287 0.971
O 4a 0.003 0.912 0.754
O 4a 0.452 0.896 0.893
O 4a 0.237 0.602 0.380
O 4a 0.563 0.827 0.385
O 4a 0.603 0.727 0.975
O 4a 0.991 0.839 0.256
Li has 4 or 5 O at 1.88–2.20 Å; Mg has 4 O at 1.92–2.02 Å; N has 3 O at 1.23–1.26 Å.
By those neighbours, the Li polyhedra share corners and edges with one another and form a three-dimensional network; the Mg polyhedra share corners with one another and form chains; no two N share an anion. All the bonds between cations and anions together form a three-dimensional network.
Volume 11.08 Å³/atom. Energy +40.8 meV/atom above DFT's lowest, where the learned potential had +30.5 above its own lowest of these.
On the final k-mesh, 5×4×1, the largest force is 0.022 eV/Å.
The gap is 2.18 eV, and the smallest direct one 2.28 eV.
The valence top lies at k = (0.000, 0.000, 0.000) in the calculated cell's axes, and is 97% O p, 2-fold degenerate or nearly so. Its inverse masses along x, y and z, as a mean over those bands, are 0.29, 1.43 and 0.00 per electron mass.
The conduction bottom lies at k = (0.400, 0.250, 0.000) in the calculated cell's axes, and is 49% O p, 46% N p and 4% O d. Its inverse masses along x, y and z are 0.28, 0.04 and 0.27 per electron mass.
The relaxation and the bands in r²SCAN+rVV10 took 2532 s on 16 CPU cores (AMD EPYC).
In our DFT code, on that code's own k-mesh, r²SCAN without rVV10 gives a gap of 2.20 eV and the hybrid with 35.5% exact exchange 5.51 eV. That share is 1/ε∞, with ε∞ = 2.82 from r²SCAN's linear response for F1-1, since this one's own ε∞ wasn't calculated. Adding the shift gives 5.49 eV.

S54, an ordered state, has 30 atoms in the cell that was calculated.
Its relaxation, from the learned potential's structure, with the volume in Å³/atom, the pressure in GPa, the largest force in eV/Å and the energy in meV/atom above the last step's:
9.894 +0.57 0.445 +0.69
9.697 +1.37 0.371 +1.23
9.841 +0.02 0.054 +0.14
9.862 -0.41 0.101 +0.18
9.852 -0.23 0.045 +0.07
9.848 -0.11 0.053 +0.09
9.848 -0.11 0.028 0.00
Relaxed:
P1; a 3.012, b 7.354, c 13.830, α 105.2, β 92.3, γ 90.1
Li 0.962 0.885 0.561
Li 0.949 0.158 0.361
Li 0.434 0.886 0.433
Li 0.281 0.199 0.949
Li 0.990 0.363 0.718
Li 0.453 0.379 0.272
Li 0.495 0.609 0.630
Li 0.350 0.748 0.066
Mg 0.958 0.529 0.467
Mg 0.466 0.241 0.522
N 0.016 0.708 0.238
N 0.497 0.555 0.897
N 0.963 0.148 0.110
N 0.760 0.007 0.767
O 0.876 0.691 0.149
O 0.950 0.052 0.475
O 0.317 0.474 0.955
O 0.461 0.716 0.515
O 0.507 0.475 0.805
O 0.162 0.007 0.061
O 0.908 0.076 0.700
O 0.232 0.848 0.284
O 0.831 0.268 0.066
O 0.450 0.338 0.397
O 0.762 0.111 0.856
O 0.984 0.425 0.597
O 0.617 0.846 0.748
O 0.940 0.577 0.278
O 0.657 0.715 0.932
O 0.901 0.174 0.201
Li has 4 or 5 O at 1.82–2.25 Å (uncounted ones from 2.25); Mg has 5 O at 2.02–2.13 Å; N has 3 O at 1.22–1.26 Å.
By those neighbours, the Li polyhedra share corners and edges with one another and form chains and sheets; the Mg polyhedra share edges with one another and form chains; no two N share an anion. All the bonds between cations and anions together form a three-dimensional network.

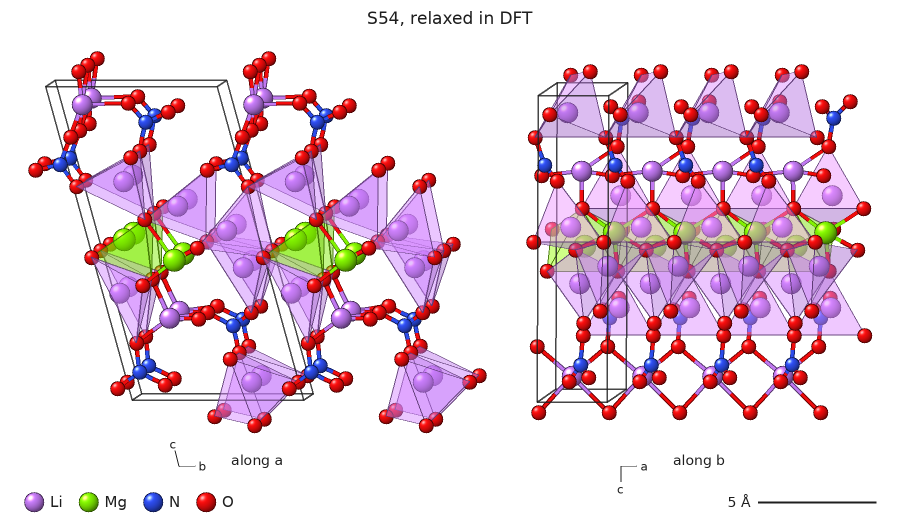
S54, relaxed in DFT, seen along a (left) and along b (right), with its conventional cell outlined. Polyhedra are drawn round Li and Mg where four to nine neighbours enclose it.

Volume 9.85 Å³/atom. Energy +13.1 meV/atom above DFT's lowest, where the learned potential had +9.6 above its own lowest of these.
On the final k-mesh, 8×3×2, the largest force is 0.030 eV/Å.
The gap is 1.55 eV, and the smallest direct one 1.56 eV.
The valence top lies at X, and is 97% O p. Its inverse masses along x, y and z are 1.20, 0.05 and 0.00 per electron mass.
The conduction bottom lies at k = (-0.125, 0.333, 0.000) in the calculated cell's axes, and is 55% O p, 41% N p and 3% O d. Its inverse masses along x, y and z are 0.13, 0.07 and 0.02 per electron mass.
The relaxation and the bands in r²SCAN+rVV10 took 1906 s on 16 CPU cores (AMD EPYC).
In our DFT code, on that code's own k-mesh, r²SCAN without rVV10 gives a gap of 1.54 eV and the hybrid with 35.5% exact exchange 4.64 eV. That share is 1/ε∞, with ε∞ = 2.82 from r²SCAN's linear response for F1-1, since this one's own ε∞ wasn't calculated. Adding the shift gives 4.65 eV.
The bands nearest the valence top, in eV from it:
Γ: -1.35 -0.94 -0.80 -0.43 -0.39 -0.32 -0.02 -0.01 1.59 1.78 2.01 2.23 4.83 5.63 6.25 6.75
X: -1.16 -0.76 -0.55 -0.53 -0.44 -0.39 -0.26 0.00 1.57 1.81 2.00 2.19 5.48 5.78 6.06 6.28
Y: -1.54 -1.51 -1.32 -1.26 -0.79 -0.76 -0.53 -0.51 1.58 1.80 1.90 2.03 6.62 6.84 7.41 7.62
Z: -1.35 -0.94 -0.80 -0.43 -0.39 -0.32 -0.02 -0.01 1.59 1.78 2.01 2.23 5.08 5.20 6.52 6.72
R_2: -1.83 -1.81 -1.34 -1.25 -0.77 -0.75 -0.39 -0.36 1.69 1.74 1.84 2.02 6.44 6.74 7.53 7.64
T_2: -1.54 -1.51 -1.32 -1.26 -0.79 -0.76 -0.53 -0.51 1.59 1.79 1.90 2.03 6.64 6.84 7.40 7.53
U_2: -1.16 -0.76 -0.55 -0.53 -0.44 -0.39 -0.26 0.00 1.57 1.81 2.00 2.19 5.47 5.84 5.97 6.25
V_2: -1.83 -1.81 -1.34 -1.25 -0.77 -0.75 -0.39 -0.36 1.68 1.74 1.85 2.01 6.45 6.73 7.54 7.61
0.5 of the way from Γ to X: -1.20 -0.79 -0.77 -0.49 -0.45 -0.29 -0.13 0.00 1.58 1.79 2.00 2.21 5.08 5.69 6.26 6.49
0.5 of the way from Y to Γ: -1.47 -1.42 -1.20 -1.12 -0.95 -0.76 -0.37 -0.21 1.55 1.77 1.96 2.06 6.01 6.47 7.19 7.49
0.5 of the way from Γ to Z: -1.35 -0.94 -0.80 -0.43 -0.39 -0.32 -0.02 -0.01 1.59 1.78 2.01 2.23 4.91 5.45 6.39 6.74
0.5 of the way from R_2 to Γ: -1.46 -1.42 -1.38 -1.14 -0.88 -0.60 -0.36 -0.25 1.59 1.74 1.92 2.10 6.12 6.58 7.08 7.20
0.5 of the way from Γ to T_2: -1.47 -1.42 -1.20 -1.12 -0.95 -0.76 -0.37 -0.21 1.55 1.77 1.96 2.07 6.04 6.41 7.25 7.52
0.5 of the way from U_2 to Γ: -1.20 -0.79 -0.77 -0.49 -0.45 -0.29 -0.13 0.00 1.58 1.79 2.00 2.21 5.08 5.67 6.29 6.48
0.5 of the way from Γ to V_2: -1.47 -1.42 -1.38 -1.14 -0.89 -0.61 -0.37 -0.24 1.56 1.77 1.95 2.04 6.11 6.48 7.17 7.38
The density of states per eV and atom, smeared by 0.1 eV, against the energy in eV from the valence top. An orbital's share counts only what lies in the atoms' spheres. Energies with no states are left out. Columns: total, N p, O p.
-5.4: 0.02 0.00 0.01
-5.2: 0.36 0.00 0.24
-5.0: 0.53 0.00 0.36
-4.8: 0.32 0.00 0.22
-4.6: 0.48 0.00 0.34
-4.4: 0.60 0.00 0.44
-4.2: 0.77 0.00 0.57
-4.0: 0.69 0.00 0.52
-3.8: 0.65 0.00 0.50
-3.6: 0.60 0.00 0.46
-3.4: 0.28 0.00 0.22
-3.2: 0.17 0.00 0.10
-3.0: 0.28 0.00 0.16
-2.8: 0.38 0.00 0.26
-2.6: 0.54 0.00 0.38
-2.4: 0.59 0.00 0.44
-2.2: 0.41 0.00 0.30
-2.0: 0.20 0.00 0.13
-1.8: 0.13 0.00 0.08
-1.6: 0.25 0.00 0.16
-1.4: 0.41 0.00 0.26
-1.2: 0.26 0.00 0.17
-1.0: 0.24 0.00 0.16
-0.8: 0.38 0.00 0.26
-0.6: 0.33 0.00 0.23
-0.4: 0.48 0.00 0.34
-0.2: 0.24 0.00 0.17
0.0: 0.08 0.00 0.06
0.2: 0.01 0.00 0.00
1.4: 0.05 0.02 0.02
1.6: 0.32 0.11 0.13
1.8: 0.41 0.14 0.17
2.0: 0.40 0.14 0.16
2.2: 0.16 0.05 0.07
2.4: 0.01 0.00 0.00
4.8: 0.01 0.00 0.00
5.0: 0.01 0.00 0.00
5.2: 0.04 0.00 0.00
5.4: 0.04 0.00 0.00
5.6: 0.08 0.00 0.01
5.8: 0.03 0.00 0.00
6.0: 0.08 0.00 0.01
6.2: 0.10 0.00 0.02
6.4: 0.16 0.00 0.02
6.6: 0.20 0.00 0.03
6.8: 0.17 0.00 0.03
7.0: 0.13 0.00 0.02
7.2: 0.13 0.00 0.02
7.4: 0.27 0.00 0.05
7.6: 0.32 0.01 0.07
7.8: 0.25 0.01 0.05
8.0: 0.25 0.01 0.04
8.2: 0.24 0.01 0.04
8.4: 0.31 0.01 0.06
8.6: 0.38 0.01 0.07
8.8: 0.30 0.01 0.05
9.0: 0.31 0.01 0.05
9.2: 0.33 0.02 0.05
9.4: 0.27 0.01 0.04
9.6: 0.23 0.01 0.03
9.8: 0.18 0.01 0.03
10.0: 0.24 0.02 0.04
10.2: 0.26 0.01 0.04
10.4: 0.30 0.02 0.05
10.6: 0.29 0.02 0.04
10.8: 0.32 0.02 0.05
11.0: 0.34 0.02 0.05
11.2: 0.33 0.03 0.05
11.4: 0.33 0.03 0.05
11.6: 0.35 0.04 0.05
11.8: 0.32 0.04 0.05
12.0: 0.33 0.03 0.05
12.2: 0.32 0.03 0.05
12.4: 0.33 0.04 0.06
12.6: 0.36 0.04 0.06
12.8: 0.40 0.04 0.07

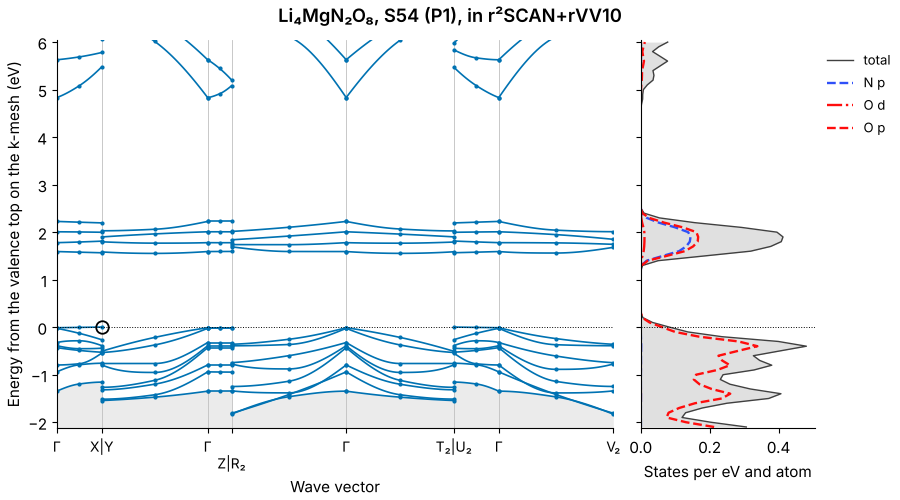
Bands and density of states of S54, in its cell of 30 atoms. The gap is 1.55 eV and indirect. The valence top lies at X with most weight on O p, and the conduction bottom at k = (-0.12, 0.33, 0.00) in the calculated cell's axes with most on O p. Dots are calculated levels and lines join them in order of energy; only 16 bands round the valence top were kept, and any others lie in the grey areas. A ring marks the valence top.

S631, an ordered state, has 30 atoms in the cell that was calculated.
Relaxed:
P2/c; a 12.234, b 4.922, c 5.369, α 90.0, β 98.5, γ 90.0
Li 4g 0.211 0.728 0.027
Li 2e 0.000 0.001 0.750
Li 2f 0.500 0.283 0.750
Mg 2e 0.000 0.501 0.250
N 4g 0.655 0.780 0.880
O 4g 0.647 0.034 0.871
O 4g 0.933 0.259 0.977
O 4g 0.420 0.358 0.046
O 4g 0.263 0.336 0.181
Li has 3 to 6 O at 1.77–2.23 Å (uncounted ones from 2.15); Mg has 4 O at 1.96–1.97 Å; N has 3 O at 1.25 Å.
By those neighbours, the Li polyhedra share corners and edges with one another and form a three-dimensional network; the Mg polyhedra share edges with one another and form chains; no two N share an anion. All the bonds between cations and anions together form a three-dimensional network.
Volume 10.66 Å³/atom. Energy +39.6 meV/atom above DFT's lowest, where the learned potential had +32.3 above its own lowest of these.
On the final k-mesh, 5×5×2, the largest force is 0.033 eV/Å.
The gap is 1.09 eV, and the smallest direct one 1.12 eV.
The valence top lies at Z, and is 97% O p. Its inverse masses along x, y and z are 0.02, 0.30 and 0.30 per electron mass.
The conduction bottom lies at Y_2, and is 53% N p, 42% O p and 4% O d. Its inverse masses along x, y and z are 0.04, 0.23 and 0.04 per electron mass.
The relaxation and the bands in r²SCAN+rVV10 took 1262 s on 16 CPU cores (AMD EPYC).
In our DFT code, on that code's own k-mesh, r²SCAN without rVV10 gives a gap of 1.08 eV and the hybrid with 35.5% exact exchange 4.25 eV. That share is 1/ε∞, with ε∞ = 2.82 from r²SCAN's linear response for F1-1, since this one's own ε∞ wasn't calculated. Adding the shift gives 4.27 eV.

S64, an ordered state, has 30 atoms in the cell that was calculated.
Relaxed:
P1; a 3.011, b 7.327, c 13.836, α 103.8, β 92.9, γ 90.9
Li 0.742 0.114 0.437
Li 0.789 0.834 0.638
Li 0.282 0.112 0.566
Li 0.193 0.809 0.052
Li 0.708 0.647 0.284
Li 0.306 0.612 0.726
Li 0.231 0.396 0.366
Li 0.211 0.255 0.940
Mg 0.762 0.467 0.530
Mg 0.254 0.760 0.478
N 0.626 0.278 0.765
N 0.149 0.453 0.110
N 0.873 0.841 0.886
N 0.672 0.007 0.231
O 0.701 0.297 0.858
O 0.770 0.948 0.525
O 0.301 0.532 0.047
O 0.249 0.281 0.480
O 0.177 0.536 0.201
O 0.087 0.983 0.935
O 0.779 0.928 0.300
O 0.416 0.139 0.715
O 0.730 0.724 0.930
O 0.276 0.653 0.602
O 0.705 0.914 0.142
O 0.735 0.580 0.404
O 0.539 0.168 0.250
O 0.764 0.405 0.726
O 0.980 0.294 0.081
O 0.808 0.811 0.793
Li has 3 to 5 O at 1.82–2.30 Å (uncounted ones from 2.19); Mg has 5 O at 2.02–2.13 Å; N has 3 O at 1.23–1.27 Å.
By those neighbours, the Li polyhedra share corners and edges with one another and form sheets; the Mg polyhedra share edges with one another and form chains; no two N share an anion. All the bonds between cations and anions together form a three-dimensional network.
Volume 9.86 Å³/atom. Energy +14.8 meV/atom above DFT's lowest, where the learned potential had +11.1 above its own lowest of these.
On the final k-mesh, 8×3×2, the largest force is 0.030 eV/Å.
The gap is 1.56 eV, and the smallest direct one 1.61 eV.
The valence top lies at X, and is 97% O p. Its inverse masses along x, y and z are 1.18, 0.05 and 0.00 per electron mass.
The conduction bottom lies at 0.5 of the way from Y to Γ, and is 50% O p, 45% N p and 3% O d. Its inverse masses along x, y and z are 0.04, 0.11 and 0.02 per electron mass.
The relaxation and the bands in r²SCAN+rVV10 took 2164 s on 16 CPU cores (AMD EPYC).
In our DFT code, on that code's own k-mesh, r²SCAN without rVV10 gives a gap of 1.56 eV and the hybrid with 35.5% exact exchange 4.70 eV. That share is 1/ε∞, with ε∞ = 2.82 from r²SCAN's linear response for F1-1, since this one's own ε∞ wasn't calculated. Adding the shift gives 4.70 eV.
